# The electronic structure of Li2Cr2AsBr5, state by state (part 2 of 2)

The nominal charges in Li2Cr2AsBr5 are Li +1, Cr +3, As -3 and Br -1. A search with a learned interatomic potential found its low states, of which a few were chosen to stand for the rest. The states were relaxed in DFT (VASP 6.6.1, r²SCAN+rVV10, PAW, a cutoff of 600 eV, no spin-orbit coupling and no U), keeping their symmetry. They were picked by the potential's energies, as the lowest states of the close polymorphs and of some unlike ones, with samples of the orderings, so some low states are left out. The relaxations used a coarser k-mesh than the final energies and bands. Spins started parallel, so other magnetic orders weren't tried here. A structure is given by its space group, its conventional cell in Å and degrees, and one atom of each site, with its Wyckoff position and fractional coordinates. Wave vectors and meshes refer to the primitive cell that was calculated, which isn't always the one printed. An atom's neighbours are those within 1.2 times the distance of its nearest, with each distance scaled by the two atoms' covalent radii, and any within the sum of those radii.

F3-14, an ordering of polymorph F3, has 60 atoms in the cell that was calculated.
Relaxed:
P-1; a 8.570, b 10.684, c 16.688, α 88.3, β 88.0, γ 68.9
Li 2i 0.961 0.118 0.754
Li 2i 0.637 0.441 0.753
Li 2i 0.648 0.201 0.582
Li 2i 0.012 0.393 0.266
Li 2i 0.305 0.289 0.729
Li 2i 0.689 0.230 0.243
Cr 2i 0.986 0.869 0.581
Cr 2i 0.354 0.053 0.254
Cr 2i 0.706 0.978 0.082
Cr 2i 0.373 0.313 0.081
Cr 2i 0.677 0.467 0.416
Cr 2i 0.962 0.356 0.916
As 2i 0.622 0.935 0.947
As 2i 0.289 0.269 0.947
As 2i 0.044 0.397 0.052
Br 2i 0.017 0.894 0.406
Br 2i 0.975 0.112 0.910
Br 2i 0.040 0.140 0.235
Br 2i 0.671 0.950 0.582
Br 2i 0.674 0.970 0.245
Br 2i 0.693 0.221 0.410
Br 2i 0.640 0.445 0.910
Br 2i 0.696 0.473 0.238
Br 2i 0.327 0.298 0.579
Br 2i 0.640 0.451 0.594
Br 2i 0.694 0.221 0.089
Br 2i 0.347 0.294 0.244
Br 2i 0.995 0.374 0.421
Br 2i 0.631 0.186 0.760
Br 2i 0.980 0.366 0.755
Li has 5 or 6 Br at 2.50–2.97 Å; Cr has 5 or 6 As/Br at 2.49–2.99 Å (uncounted ones from 3.07); As–As contacts of 2.66–2.69 Å.
By those neighbours, the Li polyhedra share corners and edges with one another and form sheets; the Cr polyhedra share corners and edges with one another and form sheets. All the bonds between cations and anions together form a three-dimensional network.
Volume 23.73 Å³/atom. Energy +28.1 meV/atom above DFT's lowest, where the learned potential had +9.4 above its own lowest of these.
On the final k-mesh, 3×3×2, the largest force is 0.027 eV/Å.
The gap is 0.47 eV, and direct to within 0.005 eV.
The valence top lies at k = (0.000, 0.333, 0.500) in the calculated cell's axes in the up spin, and is, by the weights at the k-mesh's own edge, 78% Cr d, 12% Br p and 6% As p. Its inverse masses along x, y and z are 0.06, 0.14 and 0.02 per electron mass.
The conduction bottom lies at k = (0.000, 0.333, 0.000) in the calculated cell's axes in the up spin, and is, by the weights at the k-mesh's own edge, 79% Cr d and 16% Br p. Its inverse masses along x, y and z are 0.32, 0.33 and 0.06 per electron mass.
The net moment's size is 48.00 μB for the 60 atoms, with Cr 3.35 to 3.43 in the atoms' spheres.
The relaxation and the bands in r²SCAN+rVV10 took 25304 s on 16 CPU cores (AMD EPYC).

F3-58, an ordering of polymorph F3, has 60 atoms in the cell that was calculated.
Relaxed:
P1; a 8.554, b 10.639, c 16.829, α 88.4, β 88.0, γ 69.1
Li 0.468 0.109 0.262
Li 0.863 0.040 0.775
Li 0.144 0.946 0.236
Li 0.525 0.893 0.748
Li 0.134 0.444 0.257
Li 0.810 0.280 0.231
Li 0.218 0.209 0.741
Li 0.800 0.774 0.256
Li 0.812 0.533 0.104
Li 0.178 0.727 0.774
Li 0.845 0.801 0.935
Li 0.477 0.613 0.230
Cr 0.487 0.865 0.089
Cr 0.204 0.978 0.580
Cr 0.516 0.129 0.917
Cr 0.795 0.022 0.414
Cr 0.149 0.202 0.093
Cr 0.525 0.387 0.747
Cr 0.876 0.312 0.576
Cr 0.178 0.465 0.922
Cr 0.460 0.357 0.416
Cr 0.537 0.649 0.578
Cr 0.127 0.691 0.414
Cr 0.864 0.557 0.748
As 0.123 0.939 0.444
As 0.878 0.066 0.548
As 0.789 0.270 0.443
As 0.547 0.400 0.549
As 0.456 0.605 0.444
As 0.212 0.732 0.548
Br 0.517 0.893 0.903
Br 0.474 0.112 0.417
Br 0.550 0.145 0.729
Br 0.169 0.959 0.080
Br 0.472 0.112 0.090
Br 0.525 0.890 0.593
Br 0.177 0.970 0.742
Br 0.828 0.049 0.920
Br 0.468 0.860 0.260
Br 0.813 0.032 0.258
Br 0.197 0.221 0.902
Br 0.139 0.447 0.416
Br 0.211 0.469 0.733
Br 0.838 0.285 0.081
Br 0.149 0.441 0.088
Br 0.194 0.223 0.590
Br 0.847 0.314 0.745
Br 0.499 0.374 0.916
Br 0.136 0.193 0.261
Br 0.479 0.365 0.259
Br 0.862 0.544 0.899
Br 0.807 0.778 0.415
Br 0.862 0.797 0.741
Br 0.493 0.629 0.080
Br 0.804 0.785 0.089
Br 0.863 0.559 0.596
Br 0.507 0.631 0.743
Br 0.170 0.701 0.921
Br 0.803 0.526 0.258
Br 0.146 0.699 0.257
Li has 5 or 6 Br at 2.45–2.97 Å; Cr has 5 or 6 As/Br at 2.49–2.93 Å; As–As contacts of 2.67–2.69 Å.
By those neighbours, the Li polyhedra share corners and edges with one another and form sheets; the Cr polyhedra share corners and edges with one another and form sheets. All the bonds between cations and anions together form a three-dimensional network.
Volume 23.84 Å³/atom. Energy +33.1 meV/atom above DFT's lowest, where the learned potential had +15.3 above its own lowest of these.
On the final k-mesh, 4×4×2, the largest force is 0.043 eV/Å.
The gap is 0.11 eV, and direct to within 0.005 eV.
The valence top lies at k = (0.000, 0.500, 0.500) in the calculated cell's axes in the up spin, and is, by the weights at the k-mesh's own edge, 78% Cr d, 14% Br p and 5% As p. Its inverse masses along x, y and z are 0.09, 0.23 and 0.17 per electron mass.
The conduction bottom lies at k = (0.000, 0.500, 0.000) in the calculated cell's axes in the up spin, and is, by the weights at the k-mesh's own edge, 81% Cr d and 14% Br p. Its inverse masses along x, y and z are 0.43, 0.90 and 0.01 per electron mass.
The net moment's size is 48.00 μB for the 60 atoms, with Cr 3.30 to 3.49 in the atoms' spheres.
The relaxation and the bands in r²SCAN+rVV10 took 32508 s on 60 CPU cores (Intel(R) Xeon(R) Processor), not counting earlier runs of it.

F3-6, an ordering of polymorph F3, has 60 atoms in the cell that was calculated.
Relaxed:
P1; a 8.520, b 10.634, c 16.893, α 88.5, β 88.1, γ 69.1
Li 0.482 0.102 0.253
Li 0.487 0.868 0.091
Li 0.854 0.053 0.762
Li 0.156 0.939 0.228
Li 0.530 0.889 0.738
Li 0.128 0.452 0.261
Li 0.523 0.386 0.760
Li 0.197 0.222 0.737
Li 0.804 0.778 0.253
Li 0.187 0.720 0.760
Li 0.470 0.621 0.229
Li 0.860 0.556 0.737
Cr 0.205 0.977 0.584
Cr 0.513 0.131 0.914
Cr 0.792 0.020 0.420
Cr 0.157 0.201 0.088
Cr 0.872 0.311 0.584
Cr 0.181 0.465 0.908
Cr 0.811 0.280 0.255
Cr 0.460 0.354 0.420
Cr 0.819 0.538 0.087
Cr 0.537 0.644 0.584
Cr 0.846 0.799 0.914
Cr 0.127 0.689 0.419
As 0.121 0.936 0.450
As 0.876 0.063 0.554
As 0.788 0.268 0.450
As 0.543 0.397 0.554
As 0.455 0.602 0.451
As 0.208 0.730 0.553
Br 0.525 0.887 0.914
Br 0.471 0.110 0.408
Br 0.528 0.139 0.744
Br 0.161 0.965 0.080
Br 0.474 0.124 0.093
Br 0.527 0.888 0.586
Br 0.185 0.968 0.743
Br 0.832 0.042 0.920
Br 0.474 0.861 0.253
Br 0.822 0.039 0.257
Br 0.190 0.222 0.910
Br 0.139 0.444 0.412
Br 0.195 0.473 0.742
Br 0.836 0.293 0.084
Br 0.141 0.446 0.096
Br 0.195 0.221 0.585
Br 0.852 0.301 0.742
Br 0.499 0.374 0.918
Br 0.127 0.195 0.265
Br 0.492 0.365 0.258
Br 0.859 0.553 0.910
Br 0.804 0.777 0.407
Br 0.861 0.806 0.744
Br 0.507 0.618 0.080
Br 0.822 0.774 0.093
Br 0.860 0.555 0.585
Br 0.518 0.634 0.743
Br 0.166 0.707 0.919
Br 0.797 0.520 0.267
Br 0.149 0.698 0.258
Li has 5 or 6 Br at 2.52–3.01 Å; Cr has 4 to 6 As/Br at 2.49–3.05 Å (uncounted ones from 3.00); As–As contacts of 2.66–2.68 Å.
By those neighbours, the Li polyhedra share corners and edges with one another and form sheets; the Cr polyhedra share corners and edges with one another and form chains. All the bonds between cations and anions together form a three-dimensional network.
Volume 23.82 Å³/atom. Energy +25.1 meV/atom above DFT's lowest, where the learned potential had +5.4 above its own lowest of these.
On the final k-mesh, 3×3×2, the largest force is 0.028 eV/Å.
The gap is 0.35 eV, and direct.
The valence top lies at k = (0.000, 0.333, 0.000) in the calculated cell's axes in the up spin, and is, by the weights at the k-mesh's own edge, 78% Cr d, 12% Br p and 7% As p. Its inverse masses along x, y and z are 0.25, 0.07 and 0.04 per electron mass.
The conduction bottom lies at k = (0.000, 0.333, 0.000) in the calculated cell's axes in the up spin, and is, by the weights at the k-mesh's own edge, 79% Cr d and 17% Br p. Its inverse masses along x, y and z are 0.39, 0.32 and 0.01 per electron mass.
The net moment's size is 48.00 μB for the 60 atoms, with Cr 3.34 to 3.43 in the atoms' spheres.
The relaxation and the bands in r²SCAN+rVV10 took 28731 s on 16 CPU cores (AMD EPYC).

S11, an ordered state, has 60 atoms in the cell that was calculated.
Its relaxation, from the learned potential's structure, with the volume in Å³/atom, the pressure in GPa, the largest force in eV/Å and the energy in meV/atom above the last step's:
23.155 +0.39 0.281 +2.38
22.876 +0.58 0.242 +2.13
22.876 +0.61 0.242 +2.13
23.164 +0.45 0.304 +2.54
23.191 -0.01 0.103 +0.46
23.191 -0.01 0.103 +0.45
23.525 -0.16 0.237 +1.12
22.953 +0.21 0.057 +0.28
23.114 +0.15 0.109 +0.12
23.114 +0.07 0.106 +0.12
23.455 -0.14 0.317 +0.88
23.112 +0.10 0.841 +2.09
23.153 +0.03 0.054 +0.01
23.112 +0.08 0.028 0.00
Relaxed:
P1; a 8.348, b 10.378, c 17.723, α 74.1, β 78.9, γ 70.9
Li 0.703 0.712 0.415
Li 0.334 0.732 0.573
Li 0.372 0.549 0.423
Li 0.002 0.568 0.581
Li 0.033 0.383 0.413
Li 0.663 0.401 0.574
Li 0.708 0.214 0.423
Li 0.337 0.233 0.583
Li 0.368 0.048 0.411
Li 0.997 0.067 0.571
Li 0.044 0.879 0.422
Li 0.674 0.897 0.583
Cr 0.089 0.705 0.232
Cr 0.266 0.493 0.988
Cr 0.618 0.576 0.764
Cr 0.443 0.788 0.007
Cr 0.418 0.367 0.249
Cr 0.588 0.142 0.986
Cr 0.955 0.246 0.750
Cr 0.803 0.474 0.997
Cr 0.752 0.034 0.247
Cr 0.905 0.806 0.998
Cr 0.289 0.914 0.745
Cr 0.122 0.140 0.008
As 0.828 0.256 0.942
As 0.883 0.025 0.052
As 0.143 0.919 0.952
As 0.179 0.696 0.066
As 0.529 0.585 0.929
As 0.566 0.361 0.042
Br 0.385 0.993 0.084
Br 0.375 0.799 0.414
Br 0.038 0.633 0.413
Br 0.402 0.614 0.250
Br 0.331 0.482 0.581
Br 0.764 0.790 0.242
Br 0.668 0.648 0.583
Br 0.324 0.289 0.911
Br 0.943 0.492 0.753
Br 0.305 0.667 0.746
Br 0.709 0.656 0.085
Br 0.705 0.466 0.415
Br 0.372 0.297 0.416
Br 0.738 0.281 0.248
Br 0.666 0.148 0.582
Br 0.097 0.454 0.246
Br 0.000 0.315 0.581
Br 0.651 0.942 0.912
Br 0.276 0.157 0.753
Br 0.635 0.335 0.749
Br 0.057 0.338 0.083
Br 0.040 0.133 0.413
Br 0.706 0.965 0.415
Br 0.072 0.946 0.246
Br 0.001 0.815 0.581
Br 0.432 0.124 0.242
Br 0.334 0.984 0.579
Br 0.999 0.624 0.910
Br 0.610 0.827 0.750
Br 0.969 0.000 0.748
Li has 6 Br at 2.54–3.00 Å; Cr has 5 or 6 As/Br at 2.52–2.91 Å; As–As contacts of 2.60–2.67 Å.
By those neighbours, the Li polyhedra share corners and edges with one another and form sheets; the Cr polyhedra share corners and edges with one another and form sheets. All the bonds between cations and anions together form a three-dimensional network.

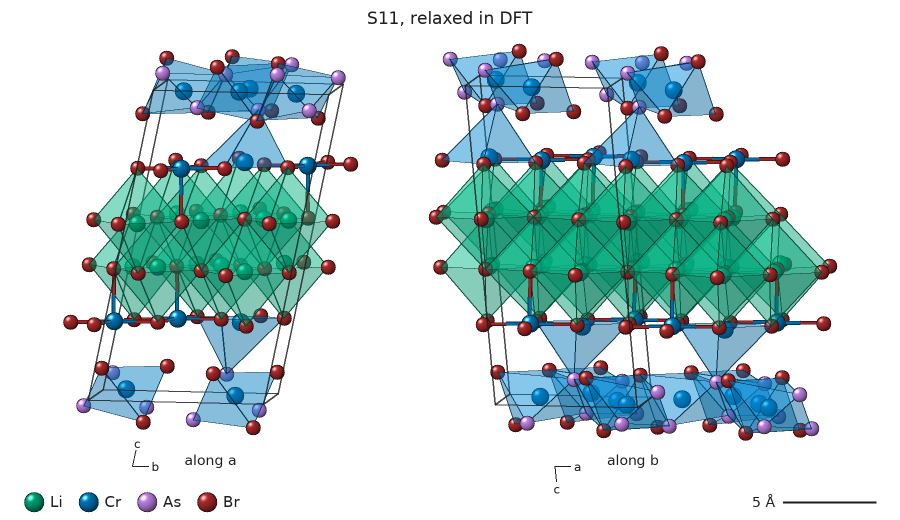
S11, relaxed in DFT, seen along a (left) and along b (right), with its conventional cell outlined. Polyhedra are drawn round Li and Cr where four to nine neighbours enclose it.

Volume 23.11 Å³/atom. Energy +18.1 meV/atom above DFT's lowest, where the learned potential had +0.6 above its own lowest of these.
On the final k-mesh, 3×3×2, the largest force is 0.026 eV/Å.
It is a metal, with 0.180 states per eV and atom at the Fermi level (0.180 up and 0.000 down), whose weight in the atoms' spheres is 76% Cr d, 11% Br p and 9% As p.
The net moment's size is 46.00 μB for the 60 atoms, with Cr 3.25 to 3.39 and As -0.23 to -0.01 in the atoms' spheres.
The relaxation and the bands in r²SCAN+rVV10 took 6838 s on 16 CPU cores (AMD EPYC), not counting earlier runs of it.
The density of states per eV and atom, smeared by 0.1 eV, against the energy in eV from the Fermi level. An orbital's share counts only what lies in the atoms' spheres. Energies with no states are left out. Columns: total, Cr d, As p, Br p, up, down.
-6.2: 0.01 0.00 0.00 0.00 0.01 0.00
-6.0: 0.10 0.00 0.00 0.04 0.10 0.00
-5.8: 0.19 0.01 0.01 0.07 0.16 0.02
-5.6: 0.42 0.01 0.01 0.17 0.28 0.14
-5.4: 0.50 0.02 0.01 0.20 0.27 0.23
-5.2: 0.72 0.02 0.01 0.31 0.36 0.36
-5.0: 1.08 0.03 0.02 0.48 0.56 0.53
-4.8: 1.03 0.03 0.02 0.45 0.48 0.54
-4.6: 0.87 0.04 0.03 0.38 0.46 0.41
-4.4: 0.93 0.05 0.03 0.42 0.47 0.46
-4.2: 0.84 0.06 0.03 0.38 0.47 0.38
-4.0: 0.83 0.06 0.03 0.38 0.43 0.40
-3.8: 0.96 0.06 0.04 0.45 0.48 0.48
-3.6: 1.03 0.08 0.04 0.50 0.56 0.48
-3.4: 1.06 0.07 0.04 0.52 0.54 0.52
-3.2: 1.15 0.08 0.05 0.57 0.58 0.57
-3.0: 1.20 0.07 0.05 0.61 0.59 0.62
-2.8: 1.05 0.06 0.05 0.54 0.49 0.56
-2.6: 0.99 0.05 0.06 0.51 0.45 0.54
-2.4: 0.90 0.06 0.05 0.46 0.42 0.48
-2.2: 0.67 0.11 0.06 0.28 0.33 0.35
-2.0: 0.50 0.21 0.04 0.12 0.35 0.15
-1.8: 0.59 0.39 0.03 0.05 0.57 0.03
-1.6: 0.65 0.42 0.04 0.04 0.57 0.08
-1.4: 0.59 0.41 0.02 0.04 0.57 0.02
-1.2: 0.65 0.40 0.05 0.06 0.55 0.10
-1.0: 0.51 0.28 0.06 0.05 0.40 0.10
-0.8: 0.30 0.17 0.03 0.03 0.27 0.03
-0.6: 0.20 0.12 0.01 0.03 0.20 0.00
-0.4: 0.10 0.06 0.01 0.01 0.10 0.00
-0.2: 0.24 0.16 0.02 0.02 0.24 0.00
0.0: 0.21 0.13 0.02 0.02 0.21 0.00
0.2: 0.02 0.01 0.00 0.00 0.02 0.00
0.4: 0.03 0.01 0.01 0.00 0.00 0.02
0.6: 0.13 0.05 0.02 0.01 0.07 0.06
0.8: 0.26 0.14 0.02 0.03 0.20 0.05
1.0: 0.25 0.15 0.02 0.04 0.22 0.03
1.2: 0.21 0.13 0.01 0.03 0.20 0.01
1.4: 0.20 0.08 0.04 0.02 0.13 0.07
1.6: 0.19 0.07 0.04 0.01 0.10 0.09
1.8: 0.21 0.08 0.05 0.01 0.15 0.07
2.0: 0.15 0.06 0.03 0.01 0.10 0.05
2.2: 0.18 0.09 0.01 0.01 0.04 0.14
2.4: 0.34 0.19 0.02 0.01 0.04 0.31
2.6: 0.41 0.25 0.01 0.01 0.03 0.38
2.8: 0.63 0.40 0.02 0.02 0.05 0.58
3.0: 0.76 0.50 0.02 0.03 0.05 0.71
3.2: 0.85 0.57 0.03 0.03 0.07 0.78
3.4: 0.70 0.47 0.03 0.02 0.05 0.64
3.6: 0.40 0.28 0.01 0.01 0.01 0.39
3.8: 0.30 0.21 0.01 0.01 0.01 0.29
4.0: 0.29 0.16 0.02 0.01 0.06 0.23
4.2: 0.35 0.15 0.02 0.02 0.11 0.24
4.4: 0.28 0.11 0.03 0.01 0.09 0.19
4.6: 0.26 0.05 0.02 0.02 0.15 0.10
4.8: 0.18 0.01 0.01 0.01 0.16 0.03
5.0: 0.31 0.01 0.01 0.02 0.23 0.08
5.2: 0.41 0.01 0.01 0.03 0.25 0.15
5.4: 0.45 0.02 0.01 0.03 0.24 0.21
5.6: 0.47 0.02 0.01 0.03 0.26 0.21
5.8: 0.61 0.02 0.01 0.03 0.28 0.33

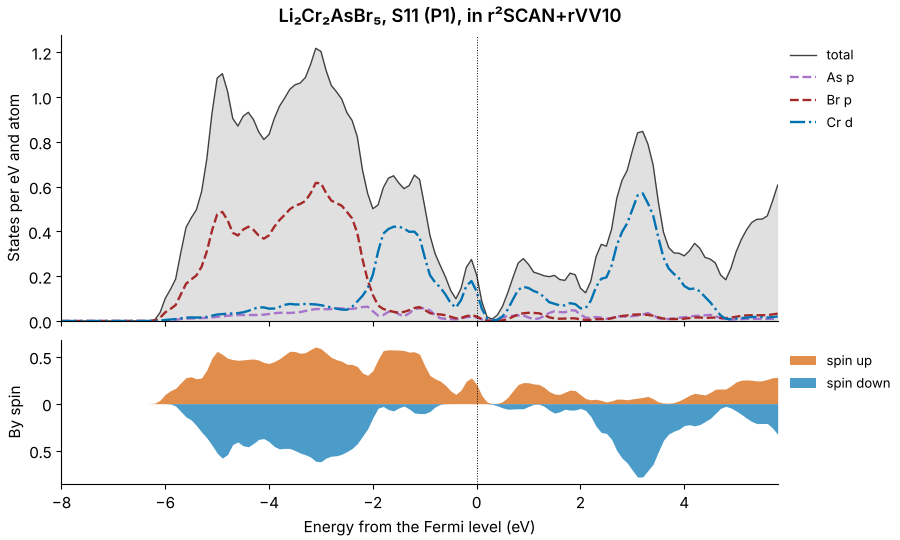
Density of states of S11, smeared by 0.1 eV. It is a metal. No bands along a path were calculated for this cell of 60 atoms.

S12, an ordered state, has 20 atoms in the cell that was calculated.
Its relaxation, from the learned potential's structure, with the volume in Å³/atom, the pressure in GPa, the largest force in eV/Å and the energy in meV/atom above the last step's:
23.801 +0.47 0.218 +1.32
24.280 +0.04 0.244 +1.51
24.028 +0.08 0.104 +0.18
23.984 +0.03 0.048 +0.03
23.974 +0.07 0.008 0.00
Relaxed:
Cm; a 20.979, b 3.658, c 13.404, α 90.0, β 111.2, γ 90.0
Li 2a 0.810 0.000 0.329
Li 2a 0.748 0.000 0.569
Li 2a 0.689 0.000 0.801
Li 2a 0.760 0.000 0.071
Cr 2a 0.862 0.500 0.822
Cr 2a 0.542 0.500 0.835
Cr 2a 0.645 0.500 0.298
Cr 2a 0.966 0.500 0.345
As 2a 0.592 0.000 0.389
As 2a 0.518 0.500 0.250
Br 2a 0.676 0.000 0.186
Br 2a 0.770 0.500 0.443
Br 2a 0.938 0.000 0.458
Br 2a 0.717 0.500 0.682
Br 2a 0.848 0.000 0.944
Br 2a 0.882 0.000 0.703
Br 2a 0.686 0.500 0.942
Br 2a 0.514 0.000 0.945
Br 2a 0.839 0.500 0.202
Br 2a 0.553 0.000 0.710
Li has 5 or 6 Br at 2.61–2.94 Å; Cr has 5 or 6 As/Br at 2.49–3.02 Å; As–As contacts of 2.67 Å.
By those neighbours, the Li polyhedra share corners, edges and faces with one another and form sheets; the Cr polyhedra share corners and edges with one another and form chains. All the bonds between cations and anions together form a three-dimensional network.

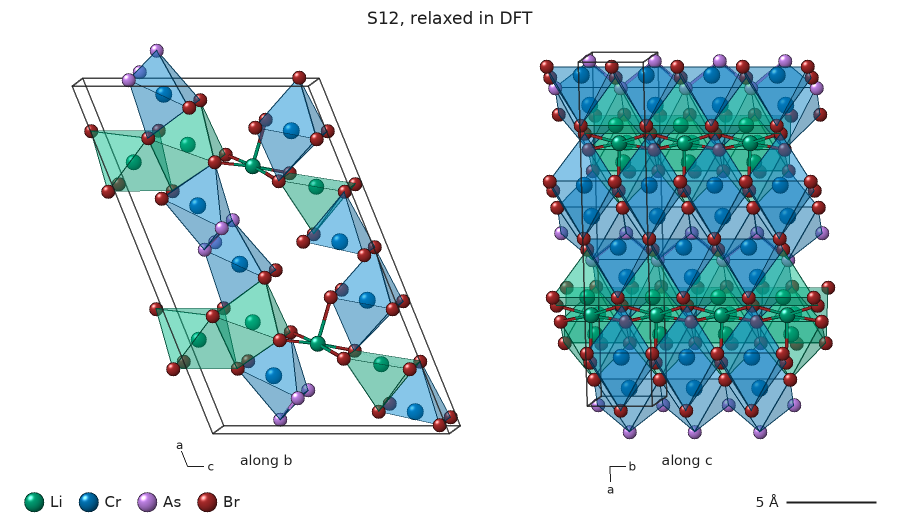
S12, relaxed in DFT, seen along b (left) and along c (right), with its conventional cell outlined. Polyhedra are drawn round Li and Cr where four to nine neighbours enclose it.

Volume 23.97 Å³/atom. Energy +20.7 meV/atom above DFT's lowest, where the learned potential had +0.7 above its own lowest of these.
On the final k-mesh, 7×3×2, the largest force is 0.009 eV/Å.
The gap is 0.51 eV, and the smallest direct one 0.53 eV.
The valence top lies at M_2 in the up spin, and is, by the weights at the k-mesh's own edge, 78% Cr d, 13% Br p and 6% As p. Its inverse masses along x, y and z are 1.00, -0.16 and 0.15 per electron mass.
The conduction bottom lies at 0.5 of the way from C_2 to Y_2 in the up spin, and is, by the weights at the k-mesh's own edge, 80% Cr d and 16% Br p. Its inverse masses along x, y and z are -0.03, 1.06 and 0.10 per electron mass.
The net moment's size is 16.00 μB for the 20 atoms, with Cr 3.34 to 3.43 in the atoms' spheres.
The relaxation and the bands in r²SCAN+rVV10 took 6285 s on 16 CPU cores (AMD EPYC).
The bands nearest the valence top, in eV from it, for the up spin:
Γ: -1.19 -0.90 -0.77 -0.57 -0.41 -0.30 -0.28 -0.12 0.84 1.07 1.43 1.92 2.04 3.21 3.35 4.13
C: -1.23 -1.19 -1.03 -1.00 -0.57 -0.46 -0.28 -0.22 0.86 1.11 1.55 1.71 2.10 2.37 3.97 4.29
C_2: -1.23 -1.19 -1.03 -1.00 -0.57 -0.46 -0.28 -0.22 0.86 1.11 1.55 1.71 2.10 2.37 3.97 4.29
Y_2: -1.12 -0.99 -0.85 -0.57 -0.55 -0.31 -0.26 -0.01 0.84 1.07 1.42 1.82 1.91 3.36 3.90 4.15
M_2: -1.12 -1.00 -0.85 -0.58 -0.55 -0.31 -0.26 0.00 0.84 1.07 1.42 1.84 1.95 3.36 3.93 4.07
D: -1.25 -1.20 -1.03 -1.01 -0.57 -0.47 -0.28 -0.21 0.86 1.10 1.56 1.70 2.13 2.35 3.96 4.20
D_2: -1.25 -1.20 -1.03 -1.01 -0.57 -0.47 -0.28 -0.21 0.86 1.10 1.56 1.70 2.13 2.35 3.96 4.20
A: -1.19 -0.90 -0.77 -0.57 -0.42 -0.31 -0.28 -0.14 0.84 1.07 1.43 1.87 2.04 3.35 3.58 3.93
L_2: -1.26 -1.21 -1.03 -1.00 -0.57 -0.47 -0.28 -0.21 0.86 1.10 1.56 1.70 2.12 2.36 3.95 4.21
V_2: -1.25 -1.21 -1.03 -1.01 -0.57 -0.47 -0.28 -0.21 0.86 1.11 1.56 1.70 2.11 2.36 3.96 4.25
0.5 of the way from Γ to C: -1.16 -1.03 -0.81 -0.73 -0.56 -0.50 -0.25 -0.03 0.53 0.71 0.91 1.94 1.95 3.29 4.72 4.88
0.5 of the way from C_2 to Y_2: -1.07 -0.99 -0.94 -0.63 -0.57 -0.46 -0.30 -0.07 0.51 0.71 0.90 1.95 2.13 3.28 4.64 4.67
0.5 of the way from Y_2 to Γ: -1.16 -0.89 -0.88 -0.58 -0.49 -0.29 -0.28 -0.06 0.84 1.07 1.42 1.88 1.97 3.36 3.45 4.26
0.5 of the way from Γ to M_2: -1.16 -0.89 -0.88 -0.57 -0.48 -0.29 -0.28 -0.06 0.84 1.07 1.42 1.90 1.98 3.36 3.46 4.19
0.5 of the way from M_2 to D: -1.07 -0.99 -0.94 -0.64 -0.58 -0.48 -0.29 -0.07 0.53 0.74 0.86 1.93 2.14 3.29 4.67 4.83
0.5 of the way from D_2 to A: -1.17 -1.02 -0.81 -0.73 -0.55 -0.50 -0.26 -0.01 0.52 0.74 0.85 1.97 1.98 3.29 4.70 4.84
0.5 of the way from A to Γ: -1.19 -0.90 -0.77 -0.57 -0.42 -0.31 -0.28 -0.13 0.84 1.07 1.43 1.90 2.04 3.35 3.35 4.08
0.5 of the way from L_2 to Γ: -1.16 -1.01 -0.83 -0.70 -0.56 -0.49 -0.26 -0.04 0.52 0.72 0.87 1.97 1.99 3.29 4.67 4.88
0.5 of the way from Γ to V_2: -1.16 -1.01 -0.82 -0.70 -0.56 -0.50 -0.26 -0.03 0.52 0.70 0.89 1.96 1.99 3.29 4.65 4.88
The bands nearest the valence top, in eV from it, for the down spin:
Γ: -2.60 -2.54 -2.48 -2.39 -2.32 -2.13 -2.00 -0.82 0.71 1.72 1.88 2.16 2.36 2.81 2.93 3.01
C: -3.32 -3.24 -3.15 -3.12 -2.91 -2.78 -1.99 -1.89 1.11 1.35 2.45 2.50 2.69 2.79 2.94 3.00
C_2: -3.32 -3.24 -3.15 -3.12 -2.91 -2.78 -1.99 -1.89 1.11 1.35 2.45 2.50 2.69 2.79 2.94 3.00
Y_2: -2.69 -2.58 -2.57 -2.49 -2.38 -2.04 -1.98 -0.83 0.74 1.71 1.88 2.16 2.42 2.82 2.95 3.01
M_2: -2.67 -2.57 -2.53 -2.51 -2.39 -2.06 -1.98 -0.82 0.76 1.71 1.88 2.15 2.41 2.82 2.95 3.07
D: -3.29 -3.27 -3.17 -3.13 -2.91 -2.73 -1.98 -1.90 1.16 1.30 2.45 2.49 2.68 2.78 2.96 3.02
D_2: -3.29 -3.27 -3.17 -3.13 -2.91 -2.73 -1.98 -1.90 1.16 1.30 2.45 2.49 2.68 2.78 2.96 3.02
A: -2.64 -2.52 -2.50 -2.39 -2.34 -2.08 -2.00 -0.80 0.68 1.72 1.88 2.15 2.36 2.81 2.93 2.93
L_2: -3.32 -3.24 -3.15 -3.13 -2.92 -2.73 -1.99 -1.90 1.18 1.29 2.42 2.53 2.67 2.80 2.93 3.02
V_2: -3.30 -3.29 -3.15 -3.14 -2.91 -2.78 -1.99 -1.90 1.18 1.29 2.42 2.54 2.66 2.81 2.93 3.01
0.5 of the way from Γ to C: -3.13 -3.09 -2.88 -2.73 -2.71 -2.39 -2.33 -1.11 0.62 2.21 2.61 2.69 2.73 2.77 2.79 2.82
0.5 of the way from C_2 to Y_2: -3.07 -3.00 -2.96 -2.83 -2.69 -2.42 -2.29 -1.07 0.71 2.19 2.57 2.64 2.68 2.75 2.83 2.85
0.5 of the way from Y_2 to Γ: -2.69 -2.56 -2.49 -2.48 -2.38 -2.05 -1.99 -0.82 0.73 1.72 1.88 2.16 2.39 2.81 2.94 3.01
0.5 of the way from Γ to M_2: -2.62 -2.54 -2.53 -2.49 -2.39 -2.06 -1.99 -0.82 0.73 1.72 1.88 2.16 2.38 2.81 2.94 3.05
0.5 of the way from M_2 to D: -3.12 -3.04 -2.89 -2.80 -2.72 -2.40 -2.31 -1.08 0.69 2.19 2.57 2.66 2.67 2.74 2.82 2.88
0.5 of the way from D_2 to A: -3.13 -3.00 -2.90 -2.82 -2.76 -2.38 -2.33 -1.09 0.64 2.21 2.59 2.67 2.73 2.77 2.78 2.84
0.5 of the way from A to Γ: -2.65 -2.53 -2.48 -2.39 -2.33 -2.10 -2.00 -0.81 0.69 1.72 1.88 2.15 2.36 2.81 2.93 2.96
0.5 of the way from L_2 to Γ: -3.12 -3.08 -2.86 -2.76 -2.71 -2.38 -2.32 -1.09 0.65 2.20 2.59 2.67 2.72 2.77 2.78 2.85
0.5 of the way from Γ to V_2: -3.13 -3.07 -2.88 -2.75 -2.70 -2.38 -2.32 -1.09 0.64 2.20 2.59 2.67 2.73 2.77 2.79 2.84
The density of states per eV and atom, smeared by 0.1 eV, against the energy in eV from the valence top. An orbital's share counts only what lies in the atoms' spheres. Energies with no states are left out. Columns: total, Cr d, As p, Br p, Br d, up, down.
-6.4: 0.02 0.00 0.00 0.01 0.00 0.02 0.00
-6.2: 0.10 0.01 0.00 0.04 0.00 0.10 0.00
-6.0: 0.18 0.01 0.00 0.07 0.00 0.13 0.05
-5.8: 0.29 0.01 0.00 0.12 0.00 0.16 0.13
-5.6: 0.48 0.01 0.01 0.20 0.00 0.33 0.15
-5.4: 0.88 0.02 0.01 0.38 0.00 0.47 0.41
-5.2: 1.00 0.02 0.01 0.44 0.00 0.48 0.52
-5.0: 0.85 0.02 0.01 0.38 0.00 0.38 0.47
-4.8: 0.81 0.03 0.02 0.36 0.00 0.45 0.36
-4.6: 0.89 0.04 0.02 0.40 0.00 0.46 0.43
-4.4: 0.84 0.05 0.02 0.39 0.00 0.45 0.39
-4.2: 0.95 0.06 0.03 0.44 0.00 0.56 0.40
-4.0: 1.23 0.08 0.04 0.59 0.00 0.68 0.55
-3.8: 1.25 0.08 0.04 0.62 0.00 0.63 0.62
-3.6: 1.28 0.08 0.04 0.65 0.00 0.62 0.67
-3.4: 1.20 0.06 0.03 0.64 0.00 0.58 0.61
-3.2: 1.20 0.05 0.04 0.64 0.00 0.51 0.68
-3.0: 1.04 0.04 0.05 0.55 0.00 0.46 0.58
-2.8: 0.94 0.05 0.06 0.49 0.00 0.47 0.47
-2.6: 0.58 0.05 0.06 0.26 0.00 0.30 0.28
-2.4: 0.35 0.05 0.07 0.11 0.00 0.12 0.23
-2.2: 0.30 0.11 0.06 0.04 0.00 0.17 0.13
-2.0: 0.42 0.21 0.06 0.04 0.00 0.31 0.11
-1.8: 0.36 0.23 0.02 0.02 0.00 0.32 0.04
-1.6: 0.56 0.36 0.04 0.03 0.00 0.52 0.04
-1.4: 0.59 0.42 0.01 0.04 0.00 0.58 0.01
-1.2: 0.55 0.36 0.03 0.04 0.00 0.49 0.06
-1.0: 0.45 0.29 0.03 0.03 0.00 0.40 0.05
-0.8: 0.29 0.16 0.04 0.02 0.00 0.23 0.07
-0.6: 0.35 0.23 0.01 0.04 0.00 0.34 0.00
-0.4: 0.35 0.22 0.02 0.04 0.00 0.35 0.00
-0.2: 0.28 0.17 0.03 0.02 0.00 0.28 0.00
0.0: 0.14 0.09 0.01 0.01 0.00 0.14 0.00
0.2: 0.01 0.01 0.00 0.00 0.00 0.01 0.00
0.4: 0.03 0.02 0.00 0.00 0.00 0.03 0.01
0.6: 0.21 0.11 0.02 0.02 0.00 0.14 0.07
0.8: 0.34 0.18 0.03 0.04 0.00 0.27 0.07
1.0: 0.23 0.13 0.03 0.03 0.00 0.18 0.06
1.2: 0.09 0.04 0.02 0.01 0.00 0.04 0.04
1.4: 0.09 0.05 0.01 0.01 0.00 0.08 0.01
1.6: 0.16 0.05 0.04 0.01 0.00 0.03 0.12
1.8: 0.23 0.08 0.05 0.01 0.00 0.16 0.07
2.0: 0.24 0.09 0.05 0.01 0.00 0.21 0.03
2.2: 0.18 0.09 0.03 0.01 0.00 0.04 0.14
2.4: 0.20 0.11 0.01 0.01 0.01 0.02 0.18
2.6: 0.50 0.26 0.04 0.02 0.01 0.11 0.39
2.8: 0.63 0.38 0.02 0.02 0.01 0.05 0.59
3.0: 0.73 0.47 0.02 0.02 0.01 0.04 0.70
3.2: 0.80 0.51 0.03 0.02 0.01 0.07 0.73
3.4: 0.58 0.37 0.03 0.02 0.01 0.05 0.54
3.6: 0.50 0.33 0.00 0.02 0.01 0.02 0.48
3.8: 0.46 0.31 0.01 0.01 0.01 0.02 0.44
4.0: 0.35 0.17 0.02 0.01 0.01 0.08 0.27
4.2: 0.38 0.14 0.02 0.02 0.01 0.12 0.26
4.4: 0.37 0.12 0.02 0.02 0.01 0.14 0.24
4.6: 0.36 0.05 0.01 0.02 0.02 0.25 0.11
4.8: 0.40 0.03 0.01 0.03 0.02 0.28 0.12
5.0: 0.45 0.02 0.01 0.03 0.03 0.29 0.16
5.2: 0.51 0.02 0.01 0.03 0.03 0.30 0.22
5.4: 0.52 0.02 0.01 0.03 0.03 0.27 0.25
5.6: 0.61 0.03 0.01 0.04 0.04 0.28 0.34
5.8: 0.68 0.03 0.01 0.04 0.05 0.30 0.38
6.0: 0.60 0.03 0.01 0.04 0.05 0.25 0.35

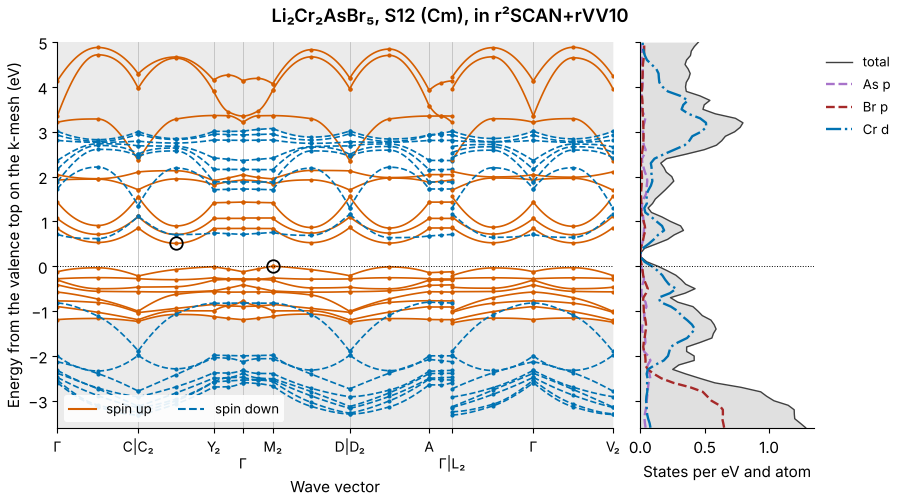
Bands and density of states of S12, in its cell of 20 atoms. The gap is 0.51 eV and indirect. The valence top lies at M₂ with most weight on Cr d, and the conduction bottom between C₂ and Y₂ with most on Cr d. Dots are calculated levels and lines join them in order of energy; only 16 bands round the valence top were kept for each spin, and any others lie in the grey areas. Rings mark the band edges.

S13, an ordered state, has 20 atoms in the cell that was calculated.
Relaxed:
Pm; a 7.640, b 3.662, c 17.178, α 90.0, β 92.6, γ 90.0
Li 1a 0.117 0.000 0.411
Li 1b 0.344 0.500 0.253
Li 1a 0.631 0.000 0.431
Li 1b 0.863 0.500 0.273
Cr 1b 0.932 0.500 0.931
Cr 1b 0.391 0.500 0.589
Cr 1a 0.156 0.000 0.768
Cr 1a 0.570 0.000 0.094
As 1b 0.811 0.500 0.063
As 1a 0.690 0.000 0.961
Br 1b 0.388 0.500 0.761
Br 1b 0.337 0.500 0.101
Br 1a 0.613 0.000 0.252
Br 1a 0.623 0.000 0.591
Br 1a 0.100 0.000 0.259
Br 1a 0.156 0.000 0.587
Br 1b 0.919 0.500 0.768
Br 1b 0.872 0.500 0.425
Br 1a 0.170 0.000 0.928
Br 1b 0.376 0.500 0.418
Li has 5 or 6 Br at 2.59–3.07 Å; Cr has 5 or 6 As/Br at 2.49–2.95 Å; As–As contacts of 2.67 Å.
By those neighbours, the Li polyhedra share corners and edges with one another and form sheets; the Cr polyhedra share corners and edges with one another and form chains. All the bonds between cations and anions together form a three-dimensional network.
Volume 24.01 Å³/atom. Energy +23.0 meV/atom above DFT's lowest, where the learned potential had +0.7 above its own lowest of these.
On the final k-mesh, 6×3×2, the largest force is 0.018 eV/Å.
The gap is 0.40 eV, and the smallest direct one 0.44 eV.
The valence top lies at k = (0.167, 0.000, 0.000) in the calculated cell's axes in the up spin, and is, by the weights at the k-mesh's own edge, 79% Cr d, 12% Br p and 6% As p. Its inverse masses along x, y and z are 0.06, 0.42 and 0.02 per electron mass.
The conduction bottom lies at 0.5 of the way from A to E in the up spin, and is, by the weights at the k-mesh's own edge, 79% Cr d and 17% Br p. Its inverse masses along x, y and z are 0.78, 1.22 and 0.00 per electron mass.
The net moment's size is 16.00 μB for the 20 atoms, with Cr 3.34 to 3.44 in the atoms' spheres.
The relaxation and the bands in r²SCAN+rVV10 took 18023 s on 16 CPU cores (Intel(R) Xeon(R) Processor).

S15, an ordered state, has 20 atoms in the cell that was calculated.
Its relaxation, from the learned potential's structure, with the volume in Å³/atom, the pressure in GPa, the largest force in eV/Å and the energy in meV/atom above the last step's:
23.999 +0.45 0.223 +1.15
24.482 +0.03 0.239 +1.31
24.233 +0.10 0.073 +0.12
24.219 +0.01 0.039 +0.02
24.194 +0.08 0.010 0.00
Relaxed:
Cm; a 20.918, b 3.659, c 13.106, α 90.0, β 105.2, γ 90.0
Li 2a 0.437 0.500 0.036
Li 2a 0.492 0.500 0.786
Li 2a 0.436 0.500 0.535
Li 2a 0.380 0.500 0.282
Cr 2a 0.087 0.500 0.514
Cr 2a 0.097 0.500 0.031
Cr 2a 0.275 0.000 0.037
Cr 2a 0.284 0.000 0.555
As 2a 0.177 0.000 0.604
As 2a 0.195 0.500 0.465
Br 2a 0.126 0.000 0.913
Br 2a 0.017 0.500 0.655
Br 2a 0.463 0.000 0.909
Br 2a 0.076 0.000 0.152
Br 2a 0.409 0.000 0.160
Br 2a 0.296 0.500 0.916
Br 2a 0.358 0.500 0.668
Br 2a 0.246 0.500 0.155
Br 2a 0.013 0.000 0.401
Br 2a 0.355 0.000 0.414
Li has 6 Br at 2.61–2.96 Å; Cr has 5 or 6 As/Br at 2.49–2.83 Å; As–As contacts of 2.68 Å.
By those neighbours, the Li polyhedra share corners, edges and faces with one another and form sheets; the Cr polyhedra share edges with one another and form chains. All the bonds between cations and anions together form a three-dimensional network.

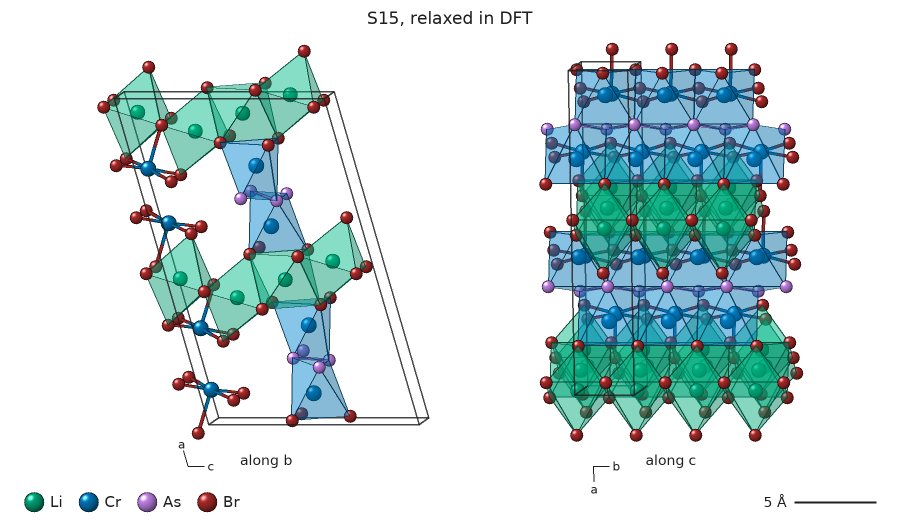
S15, relaxed in DFT, seen along b (left) and along c (right), with its conventional cell outlined. Polyhedra are drawn round Li and Cr where four to nine neighbours enclose it.

Volume 24.19 Å³/atom. Energy +20.2 meV/atom above DFT's lowest, where the learned potential had +0.8 above its own lowest of these.
On the final k-mesh, 7×3×2, the largest force is 0.009 eV/Å.
The gap is 0.65 eV, and the smallest direct one 0.70 eV.
The valence top lies at M_2 in the up spin, and is, by the weights at the k-mesh's own edge, 79% Cr d, 12% Br p and 6% As p. Its inverse masses along x, y and z are 1.09, -0.07 and 0.06 per electron mass.
The conduction bottom lies at k = (0.286, 0.000, 0.000) in the calculated cell's axes in the down spin, and is, by the weights at the k-mesh's own edge, 63% As p, 28% Cr d and 4% As d. Its inverse masses along x, y and z are 0.13, 2.21 and 0.03 per electron mass.
The net moment's size is 16.00 μB for the 20 atoms, with Cr 3.36 to 3.43 in the atoms' spheres.
The relaxation and the bands in r²SCAN+rVV10 took 5389 s on 16 CPU cores (AMD EPYC).
The bands nearest the valence top, in eV from it, for the up spin:
Γ: -1.12 -0.86 -0.76 -0.43 -0.34 -0.32 -0.27 -0.11 1.01 1.06 1.46 2.04 2.07 3.27 3.43 4.10
C: -1.19 -1.14 -1.00 -0.97 -0.46 -0.40 -0.23 -0.18 1.07 1.09 1.59 1.64 2.34 2.44 4.07 4.16
C_2: -1.19 -1.14 -1.00 -0.97 -0.46 -0.40 -0.23 -0.18 1.07 1.09 1.59 1.64 2.34 2.44 4.07 4.16
Y_2: -1.04 -0.99 -0.80 -0.45 -0.45 -0.35 -0.19 0.00 1.01 1.06 1.44 1.87 2.07 3.44 3.91 4.12
M_2: -1.06 -0.98 -0.80 -0.45 -0.44 -0.35 -0.20 0.01 1.01 1.06 1.44 1.85 2.04 3.44 3.96 3.98
D: -1.20 -1.15 -1.00 -0.97 -0.46 -0.41 -0.21 -0.19 1.07 1.09 1.61 1.62 2.39 2.42 4.01 4.13
D_2: -1.20 -1.15 -1.00 -0.97 -0.46 -0.41 -0.21 -0.19 1.07 1.09 1.61 1.62 2.39 2.42 4.01 4.13
A: -1.15 -0.86 -0.75 -0.42 -0.34 -0.32 -0.26 -0.14 1.01 1.06 1.46 2.02 2.08 3.43 3.64 3.89
L_2: -1.19 -1.16 -1.00 -0.97 -0.47 -0.41 -0.20 -0.19 1.07 1.09 1.60 1.62 2.35 2.45 3.99 4.12
V_2: -1.20 -1.16 -1.00 -0.97 -0.46 -0.40 -0.23 -0.18 1.08 1.09 1.60 1.63 2.33 2.44 4.04 4.18
0.5 of the way from Γ to C: -1.15 -0.99 -0.77 -0.72 -0.43 -0.41 -0.21 -0.01 0.68 0.72 0.90 1.98 2.01 3.54 4.69 4.78
0.5 of the way from C_2 to Y_2: -1.04 -0.97 -0.91 -0.62 -0.46 -0.38 -0.22 -0.07 0.67 0.70 0.90 1.99 2.17 3.54 4.61 4.82
0.5 of the way from Y_2 to Γ: -1.07 -0.87 -0.83 -0.44 -0.39 -0.33 -0.23 -0.05 1.01 1.06 1.45 1.97 2.07 3.44 3.49 4.22
0.5 of the way from Γ to M_2: -1.08 -0.87 -0.83 -0.44 -0.38 -0.33 -0.23 -0.06 1.01 1.06 1.45 1.96 2.05 3.43 3.53 4.14
0.5 of the way from M_2 to D: -1.04 -0.97 -0.91 -0.62 -0.47 -0.36 -0.25 -0.06 0.69 0.72 0.88 2.01 2.17 3.52 4.62 4.64
0.5 of the way from D_2 to A: -1.15 -0.99 -0.77 -0.73 -0.42 -0.40 -0.21 -0.02 0.70 0.72 0.86 1.99 2.04 3.51 4.74 4.82
0.5 of the way from A to Γ: -1.13 -0.86 -0.75 -0.43 -0.34 -0.32 -0.27 -0.12 1.01 1.06 1.46 2.03 2.07 3.42 3.43 4.05
0.5 of the way from L_2 to Γ: -1.14 -0.98 -0.79 -0.69 -0.44 -0.40 -0.21 -0.02 0.68 0.71 0.87 2.02 2.05 3.53 4.67 4.80
0.5 of the way from Γ to V_2: -1.14 -0.98 -0.79 -0.69 -0.44 -0.39 -0.21 -0.02 0.68 0.71 0.89 2.01 2.03 3.54 4.65 4.78
The bands nearest the valence top, in eV from it, for the down spin:
Γ: -2.58 -2.52 -2.49 -2.39 -2.26 -2.03 -1.92 -0.76 0.78 1.74 2.03 2.18 2.37 2.97 2.98 3.10
C: -3.29 -3.27 -3.14 -3.02 -2.97 -2.90 -1.90 -1.84 1.25 1.45 2.51 2.56 2.71 2.82 3.03 3.10
C_2: -3.29 -3.27 -3.14 -3.02 -2.97 -2.90 -1.90 -1.84 1.25 1.45 2.51 2.56 2.71 2.82 3.03 3.10
Y_2: -2.61 -2.58 -2.57 -2.51 -2.38 -1.96 -1.91 -0.80 0.83 1.72 2.02 2.19 2.44 2.98 3.00 3.13
M_2: -2.63 -2.52 -2.51 -2.47 -2.43 -1.95 -1.91 -0.77 0.82 1.72 2.02 2.18 2.43 2.98 3.00 3.11
D: -3.30 -3.22 -3.14 -2.97 -2.95 -2.90 -1.87 -1.87 1.29 1.42 2.50 2.56 2.71 2.80 3.04 3.10
D_2: -3.30 -3.22 -3.14 -2.97 -2.95 -2.90 -1.87 -1.87 1.29 1.42 2.50 2.56 2.71 2.80 3.04 3.10
A: -2.55 -2.50 -2.46 -2.44 -2.31 -2.00 -1.92 -0.78 0.76 1.74 2.03 2.17 2.37 2.97 2.98 3.05
L_2: -3.27 -3.20 -3.14 -2.98 -2.94 -2.90 -1.89 -1.86 1.34 1.38 2.47 2.61 2.68 2.83 3.03 3.11
V_2: -3.29 -3.21 -3.17 -3.03 -2.97 -2.90 -1.89 -1.85 1.34 1.37 2.48 2.61 2.68 2.85 3.01 3.10
0.5 of the way from Γ to C: -3.07 -3.04 -2.83 -2.80 -2.73 -2.33 -2.27 -1.05 0.68 2.28 2.75 2.77 2.81 2.85 2.87 2.92
0.5 of the way from C_2 to Y_2: -3.12 -2.98 -2.88 -2.75 -2.73 -2.40 -2.19 -1.01 0.76 2.25 2.68 2.75 2.82 2.83 2.86 2.92
0.5 of the way from Y_2 to Γ: -2.58 -2.54 -2.50 -2.49 -2.39 -1.97 -1.92 -0.78 0.80 1.73 2.02 2.18 2.40 2.97 2.99 3.13
0.5 of the way from Γ to M_2: -2.61 -2.50 -2.50 -2.42 -2.41 -1.96 -1.92 -0.76 0.80 1.73 2.02 2.18 2.40 2.97 2.99 3.10
0.5 of the way from M_2 to D: -3.04 -3.00 -2.95 -2.86 -2.74 -2.37 -2.20 -1.02 0.75 2.27 2.69 2.74 2.82 2.83 2.86 2.93
0.5 of the way from D_2 to A: -3.08 -2.99 -2.94 -2.86 -2.77 -2.32 -2.25 -1.04 0.69 2.29 2.73 2.76 2.80 2.85 2.89 2.90
0.5 of the way from A to Γ: -2.57 -2.51 -2.49 -2.41 -2.29 -2.01 -1.92 -0.77 0.77 1.74 2.03 2.17 2.37 2.97 2.98 3.07
0.5 of the way from L_2 to Γ: -3.08 -3.02 -2.84 -2.81 -2.76 -2.33 -2.23 -1.03 0.71 2.27 2.72 2.75 2.81 2.86 2.87 2.92
0.5 of the way from Γ to V_2: -3.07 -3.04 -2.82 -2.78 -2.73 -2.34 -2.23 -1.03 0.70 2.26 2.72 2.76 2.81 2.84 2.88 2.92
The density of states per eV and atom, smeared by 0.1 eV, against the energy in eV from the valence top. An orbital's share counts only what lies in the atoms' spheres. Energies with no states are left out. Columns: total, Cr d, As p, Br p, Br d, up, down.
-6.2: 0.06 0.00 0.00 0.02 0.00 0.06 0.00
-6.0: 0.13 0.01 0.00 0.05 0.00 0.13 0.01
-5.8: 0.28 0.01 0.00 0.12 0.00 0.18 0.10
-5.6: 0.46 0.01 0.01 0.19 0.00 0.31 0.16
-5.4: 0.84 0.02 0.01 0.36 0.00 0.49 0.35
-5.2: 1.17 0.02 0.01 0.52 0.00 0.53 0.64
-5.0: 0.86 0.02 0.01 0.39 0.00 0.38 0.48
-4.8: 0.73 0.03 0.01 0.33 0.00 0.40 0.33
-4.6: 0.85 0.03 0.02 0.39 0.00 0.43 0.41
-4.4: 0.83 0.05 0.03 0.38 0.00 0.50 0.34
-4.2: 0.94 0.06 0.03 0.44 0.00 0.49 0.44
-4.0: 1.09 0.07 0.04 0.52 0.00 0.61 0.48
-3.8: 1.23 0.08 0.04 0.61 0.00 0.63 0.61
-3.6: 1.36 0.08 0.04 0.68 0.00 0.69 0.67
-3.4: 1.17 0.06 0.03 0.61 0.00 0.59 0.58
-3.2: 1.30 0.05 0.04 0.70 0.00 0.59 0.71
-3.0: 1.23 0.05 0.05 0.67 0.00 0.48 0.75
-2.8: 0.83 0.05 0.06 0.43 0.00 0.39 0.44
-2.6: 0.56 0.05 0.06 0.25 0.00 0.32 0.24
-2.4: 0.38 0.05 0.08 0.11 0.00 0.14 0.24
-2.2: 0.19 0.06 0.04 0.03 0.00 0.08 0.11
-2.0: 0.47 0.22 0.08 0.04 0.00 0.32 0.14
-1.8: 0.37 0.24 0.03 0.03 0.00 0.33 0.04
-1.6: 0.50 0.32 0.04 0.03 0.00 0.45 0.06
-1.4: 0.57 0.41 0.01 0.04 0.00 0.56 0.01
-1.2: 0.62 0.42 0.03 0.05 0.00 0.57 0.05
-1.0: 0.48 0.32 0.03 0.03 0.00 0.44 0.04
-0.8: 0.33 0.18 0.05 0.02 0.00 0.25 0.08
-0.6: 0.18 0.11 0.01 0.02 0.00 0.17 0.01
-0.4: 0.47 0.30 0.01 0.06 0.00 0.47 0.00
-0.2: 0.35 0.22 0.03 0.03 0.00 0.35 0.00
0.0: 0.16 0.11 0.01 0.01 0.00 0.16 0.00
0.2: 0.01 0.01 0.00 0.00 0.00 0.01 0.00
0.6: 0.12 0.05 0.02 0.01 0.00 0.07 0.05
0.8: 0.33 0.19 0.02 0.04 0.00 0.27 0.06
1.0: 0.33 0.18 0.03 0.04 0.00 0.26 0.07
1.2: 0.11 0.05 0.02 0.01 0.00 0.05 0.06
1.4: 0.09 0.05 0.01 0.01 0.00 0.08 0.01
1.6: 0.10 0.04 0.03 0.00 0.00 0.03 0.07
1.8: 0.21 0.07 0.05 0.01 0.00 0.10 0.10
2.0: 0.25 0.09 0.05 0.01 0.00 0.21 0.04
2.2: 0.17 0.07 0.03 0.01 0.00 0.10 0.08
2.4: 0.20 0.11 0.01 0.01 0.00 0.01 0.19
2.6: 0.33 0.18 0.03 0.01 0.01 0.06 0.27
2.8: 0.65 0.38 0.03 0.02 0.01 0.07 0.58
3.0: 0.68 0.43 0.03 0.03 0.01 0.05 0.63
3.2: 0.84 0.56 0.02 0.03 0.01 0.03 0.81
3.4: 0.72 0.45 0.04 0.02 0.01 0.07 0.65
3.6: 0.45 0.27 0.02 0.01 0.01 0.06 0.39
3.8: 0.53 0.36 0.01 0.01 0.01 0.02 0.51
4.0: 0.37 0.19 0.02 0.01 0.01 0.07 0.29
4.2: 0.39 0.13 0.02 0.02 0.01 0.15 0.24
4.4: 0.39 0.13 0.02 0.02 0.01 0.14 0.24
4.6: 0.36 0.06 0.02 0.02 0.02 0.22 0.14
4.8: 0.37 0.04 0.02 0.02 0.02 0.25 0.12
5.0: 0.40 0.02 0.01 0.02 0.02 0.25 0.15
5.2: 0.51 0.02 0.01 0.03 0.03 0.28 0.23
5.4: 0.53 0.02 0.01 0.03 0.04 0.28 0.25
5.6: 0.60 0.03 0.01 0.03 0.04 0.28 0.32
5.8: 0.67 0.03 0.01 0.04 0.05 0.29 0.38
6.0: 0.61 0.03 0.01 0.04 0.05 0.28 0.33

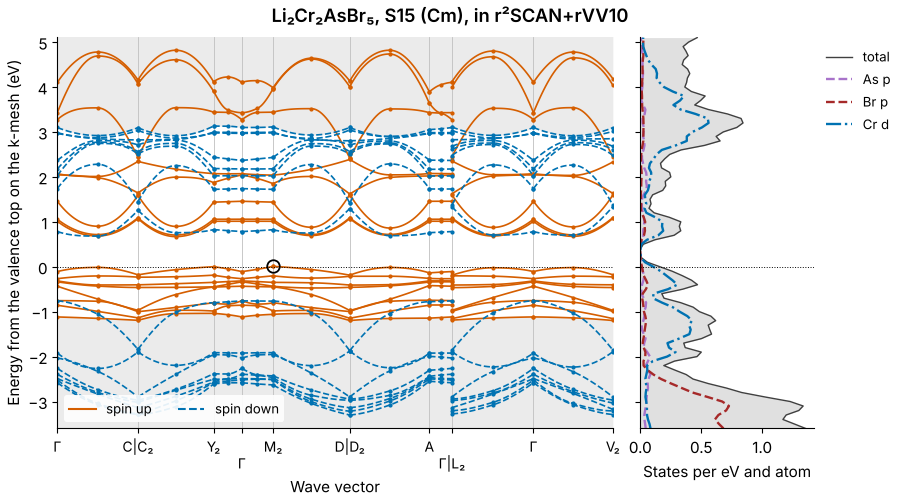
Bands and density of states of S15, in its cell of 20 atoms. The gap is 0.65 eV and indirect. The valence top lies at M₂ with most weight on Cr d, and the conduction bottom at k = (0.29, 0.00, 0.00) in the calculated cell's axes with most on As p. Dots are calculated levels and lines join them in order of energy; only 16 bands round the valence top were kept for each spin, and any others lie in the grey areas. A ring marks the valence top.

S289, an ordered state, has 20 atoms in the cell that was calculated.
Relaxed:
P21/m; a 7.400, b 3.642, c 17.996, α 90.0, β 97.0, γ 90.0
Li 2e 0.533 0.250 0.267
Li 2e 0.053 0.250 0.252
Cr 2e 0.841 0.750 0.409
Cr 2e 0.226 0.250 0.988
As 2e 0.540 0.250 0.950
Br 2e 0.977 0.250 0.086
Br 2e 0.606 0.250 0.418
Br 2e 0.084 0.250 0.413
Br 2e 0.790 0.750 0.251
Br 2e 0.292 0.750 0.242
Li has 5 or 6 Br at 2.55–2.97 Å; Cr has 5 or 6 As/Br at 2.51–2.82 Å; As–As contacts of 2.68 Å.
By those neighbours, the Li polyhedra share corners and edges with one another and form sheets; the Cr polyhedra share edges with one another and form chains and sheets. All the bonds between cations and anions together form sheets.
Volume 24.07 Å³/atom. Energy +31.7 meV/atom above DFT's lowest, where the learned potential had +10.8 above its own lowest of these.
On the final k-mesh, 6×3×2, the largest force is 0.013 eV/Å.
The gap is 0.59 eV, and the smallest direct one 0.72 eV.
The valence top lies at 0.5 of the way from Γ to A in the up spin, and is, by the weights at the k-mesh's own edge, 77% Cr d and 18% Br p. Its inverse masses along x, y and z are 0.68, -0.19 and 0.73 per electron mass.
The conduction bottom lies at k = (0.333, 0.000, 0.500) in the calculated cell's axes in the down spin, and is, by the weights at the k-mesh's own edge, 63% As p, 26% Cr d, 4% As d and 4% Br p. Its inverse masses along x, y and z are 0.30, 2.12 and 0.01 per electron mass.
The net moment's size is 16.00 μB for the 20 atoms, with Cr 3.39 to 3.42 in the atoms' spheres.
The relaxation and the bands in r²SCAN+rVV10 took 4394 s on 16 CPU cores (AMD EPYC).

S36, an ordered state of polymorph F3, has 40 atoms in the cell that was calculated.
Relaxed:
P-1; a 7.346, b 7.653, c 17.211, α 91.4, β 100.9, γ 90.2
Li 2i 0.741 0.905 0.267
Li 2i 0.763 0.606 0.738
Li 2i 0.734 0.396 0.244
Li 2i 0.248 0.905 0.264
Cr 2i 0.917 0.139 0.093
Cr 2i 0.937 0.331 0.591
Cr 2i 0.562 0.658 0.426
Cr 2i 0.416 0.140 0.093
As 2i 0.846 0.436 0.455
As 2i 0.689 0.571 0.566
Br 2i 0.834 0.096 0.909
Br 2i 0.818 0.898 0.417
Br 2i 0.012 0.848 0.742
Br 2i 0.164 0.368 0.086
Br 2i 0.496 0.638 0.266
Br 2i 0.680 0.100 0.584
Br 2i 0.336 0.095 0.909
Br 2i 0.508 0.846 0.741
Br 2i 0.663 0.369 0.084
Br 2i 0.989 0.647 0.256
Li has 5 or 6 As/Br at 2.53–2.98 Å; Cr has 5 or 6 As/Br at 2.45–2.81 Å; As–As contacts of 2.60–2.65 Å.
By those neighbours, the Li polyhedra share corners and edges with one another and form sheets; the Cr polyhedra share edges with one another and form chains. All the bonds between cations and anions together form sheets.
Volume 23.75 Å³/atom. Energy +22.8 meV/atom above DFT's lowest, where the learned potential had +3.2 above its own lowest of these.
On the final k-mesh, 5×5×2, the largest force is 0.020 eV/Å.
The gap is 0.05 eV, and the smallest direct one 0.09 eV.
The valence top lies at k = (-0.400, 0.200, 0.500) in the calculated cell's axes in the up spin, and is, by the weights at the k-mesh's own edge, 77% Cr d, 11% Br p and 8% As p. Its inverse masses along x, y and z are 0.71, 0.16 and 0.10 per electron mass.
The conduction bottom lies at k = (0.000, 0.400, 0.000) in the calculated cell's axes in the up spin, and is, by the weights at the k-mesh's own edge, 78% Cr d, 12% Br p and 6% As p. Its inverse masses along x, y and z are 0.34, 0.42 and 0.01 per electron mass.
The net moment's size is 30.00 μB for the 40 atoms, with Cr 3.09 to 3.43 and As -0.20 to -0.03 in the atoms' spheres.
The relaxation and the bands in r²SCAN+rVV10 took 26323 s on 16 CPU cores (Intel(R) Xeon(R) Processor @ 2.80GHz).

S634, an ordered state, has 20 atoms in the cell that was calculated.
Its relaxation, from the learned potential's structure, with the volume in Å³/atom, the pressure in GPa, the largest force in eV/Å and the energy in meV/atom above the last step's:
23.279 +0.41 0.220 +0.93
23.748 -0.09 0.221 +1.11
23.463 -0.01 0.021 +0.02
23.412 +0.05 0.011 0.00
Relaxed:
P1; a 6.341, b 7.992, c 10.028, α 76.5, β 71.8, γ 89.7
Li 0.243 0.488 0.555
Li 0.640 0.668 0.784
Li 0.016 0.009 0.449
Li 0.738 0.505 0.350
Cr 0.346 0.827 0.121
Cr 0.845 0.081 0.113
Cr 0.137 0.913 0.811
Cr 0.633 0.161 0.805
As 0.241 0.082 0.962
As 0.740 0.908 0.963
Br 0.236 0.648 0.967
Br 0.739 0.341 0.954
Br 0.930 0.261 0.274
Br 0.394 0.533 0.288
Br 0.583 0.457 0.629
Br 0.054 0.732 0.640
Br 0.930 0.809 0.283
Br 0.434 0.008 0.277
Br 0.550 0.977 0.644
Br 0.053 0.183 0.639
Li has 4 to 6 Br at 2.43–2.97 Å; Cr has 6 As/Br at 2.48–2.68 Å.
By those neighbours, the Li polyhedra share corners and edges with one another and form sheets; the Cr polyhedra share corners and edges with one another and form chains. All the bonds between cations and anions together form a three-dimensional network.

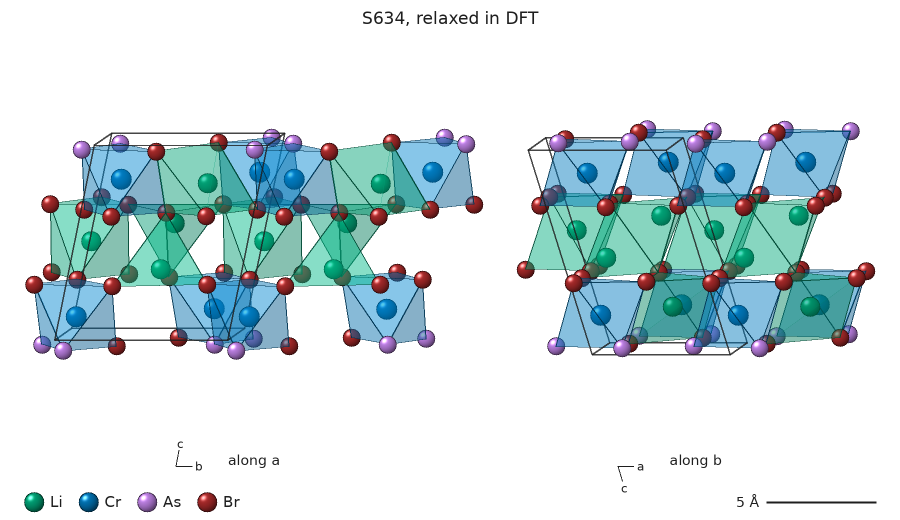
S634, relaxed in DFT, seen along a (left) and along b (right), with its conventional cell outlined. Polyhedra are drawn round Li and Cr.

Volume 23.41 Å³/atom. Energy 0.0 meV/atom above DFT's lowest, where the learned potential had +17.9 above its own lowest of these.
On the final k-mesh, 4×3×3, the largest force is 0.012 eV/Å.
The gap is 1.12 eV, and the smallest direct one 1.15 eV.
The valence top lies at T_2 in the up spin, and is, by the weights at the k-mesh's own edge, 60% Cr d, 19% As p and 16% Br p. Its inverse masses along x, y and z are 0.15, 0.08 and 0.05 per electron mass.
The conduction bottom lies at 0.5 of the way from Γ to X in the up spin, and is, by the weights at the k-mesh's own edge, 84% Cr d and 9% Br p. Its inverse masses along x, y and z are 0.43, 0.18 and 0.30 per electron mass.
The net moment's size is 12.00 μB for the 20 atoms, with Cr 2.90 to 2.94, As -0.40 to -0.36 and Br -0.06 to 0.01 in the atoms' spheres.
The relaxation and the bands in r²SCAN+rVV10 took 3527 s on 16 CPU cores (AMD EPYC).
The bands nearest the valence top, in eV from it, for the up spin:
Γ: -0.98 -0.90 -0.82 -0.78 -0.70 -0.61 -0.10 -0.03 1.13 1.17 1.65 1.92 2.25 2.38 2.62 3.42
X: -1.04 -0.96 -0.79 -0.79 -0.67 -0.57 -0.19 -0.08 1.14 1.27 1.70 1.79 1.91 2.04 2.51 3.42
Y: -1.01 -0.99 -0.85 -0.76 -0.64 -0.59 -0.08 -0.01 1.20 1.20 1.87 1.96 2.01 2.31 2.81 2.90
Z: -1.01 -0.91 -0.83 -0.77 -0.71 -0.60 -0.19 -0.07 1.17 1.22 1.64 1.88 2.17 2.35 2.39 3.46
R_2: -1.04 -0.97 -0.92 -0.84 -0.58 -0.56 -0.07 -0.02 1.19 1.30 1.60 1.77 2.07 2.16 2.77 2.87
T_2: -1.02 -0.97 -0.90 -0.84 -0.63 -0.57 -0.06 0.00 1.15 1.29 1.86 1.95 2.11 2.29 2.88 2.92
U_2: -1.05 -0.95 -0.82 -0.79 -0.64 -0.59 -0.08 -0.03 1.16 1.28 1.59 1.81 1.89 2.08 2.52 3.39
V_2: -1.05 -0.93 -0.84 -0.80 -0.65 -0.60 -0.06 -0.02 1.20 1.20 1.64 1.78 2.13 2.27 2.82 2.88
0.1 of the way from Γ to X: -0.98 -0.90 -0.82 -0.78 -0.70 -0.61 -0.10 -0.04 1.13 1.18 1.65 1.92 2.24 2.37 2.62 3.42
0.2 of the way from Γ to X: -0.99 -0.90 -0.82 -0.78 -0.70 -0.60 -0.10 -0.05 1.12 1.19 1.65 1.91 2.22 2.35 2.61 3.42
0.3 of the way from Γ to X: -1.00 -0.90 -0.82 -0.79 -0.69 -0.60 -0.10 -0.07 1.12 1.20 1.65 1.90 2.17 2.31 2.60 3.42
0.4 of the way from Γ to X: -1.01 -0.91 -0.81 -0.79 -0.69 -0.59 -0.10 -0.09 1.12 1.22 1.66 1.89 2.12 2.26 2.58 3.42
0.5 of the way from Γ to X: -1.02 -0.92 -0.81 -0.79 -0.68 -0.59 -0.12 -0.09 1.12 1.24 1.67 1.87 2.07 2.21 2.56 3.42
0.6 of the way from Γ to X: -1.03 -0.93 -0.80 -0.79 -0.68 -0.58 -0.14 -0.09 1.12 1.25 1.67 1.85 2.01 2.15 2.54 3.42
0.7 of the way from Γ to X: -1.04 -0.94 -0.80 -0.79 -0.68 -0.58 -0.16 -0.08 1.13 1.26 1.68 1.83 1.97 2.11 2.53 3.42
0.8 of the way from Γ to X: -1.04 -0.95 -0.80 -0.79 -0.67 -0.57 -0.18 -0.08 1.13 1.27 1.69 1.81 1.94 2.07 2.52 3.42
0.9 of the way from Γ to X: -1.04 -0.96 -0.79 -0.79 -0.67 -0.57 -0.18 -0.08 1.14 1.27 1.70 1.80 1.92 2.05 2.51 3.42
0.1 of the way from Y to Γ: -1.01 -0.99 -0.85 -0.76 -0.64 -0.59 -0.08 -0.01 1.20 1.20 1.87 1.95 2.02 2.31 2.76 2.95
0.2 of the way from Y to Γ: -1.02 -0.98 -0.85 -0.76 -0.65 -0.60 -0.08 -0.01 1.19 1.22 1.86 1.94 2.04 2.30 2.69 3.02
0.3 of the way from Y to Γ: -1.03 -0.97 -0.85 -0.76 -0.65 -0.61 -0.08 -0.02 1.18 1.23 1.83 1.94 2.08 2.31 2.62 3.08
0.4 of the way from Y to Γ: -1.04 -0.96 -0.85 -0.76 -0.67 -0.62 -0.08 -0.02 1.17 1.24 1.79 1.93 2.12 2.32 2.56 3.14
0.5 of the way from Y to Γ: -1.05 -0.94 -0.85 -0.76 -0.69 -0.63 -0.08 -0.02 1.16 1.24 1.74 1.93 2.15 2.33 2.54 3.20
0.6 of the way from Y to Γ: -1.03 -0.93 -0.84 -0.76 -0.71 -0.63 -0.09 -0.02 1.16 1.23 1.70 1.93 2.19 2.35 2.54 3.26
0.7 of the way from Y to Γ: -1.01 -0.92 -0.84 -0.76 -0.72 -0.63 -0.09 -0.03 1.15 1.20 1.68 1.93 2.21 2.37 2.56 3.32
0.8 of the way from Y to Γ: -0.99 -0.90 -0.83 -0.77 -0.71 -0.62 -0.10 -0.03 1.15 1.18 1.66 1.93 2.24 2.37 2.59 3.37
0.9 of the way from Y to Γ: -0.98 -0.90 -0.83 -0.78 -0.71 -0.61 -0.10 -0.03 1.14 1.17 1.65 1.92 2.25 2.38 2.62 3.41
0.1 of the way from Γ to Z: -0.98 -0.90 -0.82 -0.78 -0.70 -0.61 -0.11 -0.03 1.13 1.17 1.65 1.92 2.25 2.38 2.62 3.42
0.2 of the way from Γ to Z: -0.99 -0.90 -0.82 -0.78 -0.70 -0.61 -0.11 -0.04 1.14 1.17 1.65 1.92 2.24 2.38 2.60 3.43
0.3 of the way from Γ to Z: -0.99 -0.90 -0.82 -0.77 -0.70 -0.61 -0.12 -0.04 1.14 1.17 1.64 1.92 2.23 2.37 2.57 3.43
0.4 of the way from Γ to Z: -1.00 -0.90 -0.83 -0.77 -0.70 -0.61 -0.13 -0.05 1.15 1.18 1.64 1.92 2.22 2.37 2.54 3.44
0.5 of the way from Γ to Z: -1.00 -0.90 -0.83 -0.77 -0.70 -0.61 -0.14 -0.06 1.16 1.18 1.64 1.91 2.21 2.36 2.50 3.44
0.6 of the way from Γ to Z: -1.01 -0.90 -0.83 -0.77 -0.70 -0.60 -0.16 -0.06 1.17 1.19 1.64 1.90 2.19 2.36 2.47 3.45
0.7 of the way from Γ to Z: -1.01 -0.90 -0.83 -0.77 -0.71 -0.60 -0.17 -0.07 1.17 1.20 1.64 1.90 2.18 2.35 2.44 3.45
0.8 of the way from Γ to Z: -1.01 -0.91 -0.83 -0.77 -0.71 -0.60 -0.18 -0.07 1.17 1.21 1.64 1.89 2.18 2.35 2.41 3.46
0.9 of the way from Γ to Z: -1.01 -0.91 -0.83 -0.77 -0.71 -0.60 -0.19 -0.07 1.17 1.22 1.64 1.89 2.17 2.35 2.39 3.46
0.1 of the way from R_2 to Γ: -1.02 -0.98 -0.92 -0.83 -0.59 -0.56 -0.07 -0.02 1.18 1.30 1.59 1.78 2.06 2.17 2.72 2.94
0.2 of the way from R_2 to Γ: -1.01 -0.98 -0.90 -0.80 -0.60 -0.57 -0.07 -0.02 1.18 1.28 1.58 1.82 2.04 2.20 2.66 3.04
0.3 of the way from R_2 to Γ: -1.04 -0.97 -0.86 -0.77 -0.62 -0.58 -0.08 -0.02 1.17 1.26 1.59 1.86 2.03 2.22 2.60 3.14
0.4 of the way from R_2 to Γ: -1.06 -0.96 -0.82 -0.75 -0.65 -0.59 -0.08 -0.02 1.18 1.23 1.61 1.89 2.04 2.23 2.57 3.23
0.5 of the way from R_2 to Γ: -1.06 -0.96 -0.81 -0.74 -0.67 -0.61 -0.09 -0.02 1.18 1.20 1.64 1.90 2.06 2.24 2.56 3.28
0.6 of the way from R_2 to Γ: -1.04 -0.95 -0.81 -0.74 -0.68 -0.62 -0.09 -0.03 1.16 1.19 1.66 1.91 2.10 2.26 2.57 3.32
0.7 of the way from R_2 to Γ: -1.01 -0.93 -0.82 -0.76 -0.68 -0.62 -0.10 -0.03 1.14 1.19 1.66 1.91 2.16 2.29 2.59 3.35
0.8 of the way from R_2 to Γ: -0.99 -0.91 -0.82 -0.78 -0.69 -0.62 -0.10 -0.03 1.13 1.18 1.66 1.92 2.21 2.33 2.61 3.38
0.9 of the way from R_2 to Γ: -0.98 -0.90 -0.82 -0.78 -0.70 -0.61 -0.10 -0.03 1.13 1.18 1.65 1.92 2.24 2.37 2.62 3.41
0.1 of the way from Γ to T_2: -0.98 -0.90 -0.82 -0.78 -0.70 -0.61 -0.10 -0.03 1.13 1.17 1.65 1.92 2.25 2.38 2.63 3.40
0.2 of the way from Γ to T_2: -0.99 -0.90 -0.83 -0.77 -0.70 -0.61 -0.10 -0.03 1.14 1.18 1.66 1.93 2.24 2.37 2.63 3.37
0.3 of the way from Γ to T_2: -1.00 -0.90 -0.83 -0.76 -0.71 -0.62 -0.10 -0.02 1.14 1.19 1.67 1.93 2.22 2.36 2.63 3.31
0.4 of the way from Γ to T_2: -1.00 -0.91 -0.84 -0.74 -0.71 -0.61 -0.09 -0.01 1.15 1.20 1.70 1.93 2.20 2.34 2.63 3.26
0.5 of the way from Γ to T_2: -1.01 -0.93 -0.85 -0.75 -0.70 -0.60 -0.09 -0.01 1.16 1.22 1.73 1.94 2.18 2.33 2.64 3.21
0.6 of the way from Γ to T_2: -1.01 -0.95 -0.85 -0.78 -0.69 -0.59 -0.08 0.00 1.16 1.24 1.77 1.94 2.16 2.31 2.66 3.16
0.7 of the way from Γ to T_2: -1.01 -0.97 -0.86 -0.81 -0.66 -0.58 -0.07 0.00 1.16 1.26 1.81 1.94 2.14 2.30 2.70 3.10
0.8 of the way from Γ to T_2: -1.02 -0.98 -0.86 -0.83 -0.65 -0.57 -0.07 0.00 1.16 1.27 1.84 1.94 2.12 2.29 2.75 3.05
0.9 of the way from Γ to T_2: -1.02 -0.98 -0.89 -0.84 -0.63 -0.57 -0.06 0.00 1.15 1.28 1.86 1.95 2.12 2.29 2.82 2.98
0.1 of the way from U_2 to Γ: -1.05 -0.95 -0.82 -0.79 -0.64 -0.59 -0.08 -0.03 1.16 1.27 1.59 1.81 1.90 2.09 2.52 3.39
0.2 of the way from U_2 to Γ: -1.04 -0.94 -0.82 -0.79 -0.65 -0.59 -0.09 -0.03 1.15 1.27 1.59 1.82 1.92 2.11 2.53 3.39
0.3 of the way from U_2 to Γ: -1.03 -0.94 -0.81 -0.79 -0.65 -0.59 -0.09 -0.03 1.14 1.27 1.60 1.83 1.96 2.13 2.54 3.40
0.4 of the way from U_2 to Γ: -1.02 -0.93 -0.81 -0.79 -0.66 -0.60 -0.10 -0.03 1.13 1.26 1.61 1.84 2.01 2.17 2.55 3.40
0.5 of the way from U_2 to Γ: -1.01 -0.92 -0.81 -0.79 -0.67 -0.60 -0.11 -0.04 1.12 1.24 1.62 1.86 2.07 2.21 2.57 3.41
0.6 of the way from U_2 to Γ: -1.01 -0.91 -0.81 -0.79 -0.68 -0.60 -0.11 -0.04 1.12 1.23 1.63 1.88 2.12 2.26 2.59 3.41
0.7 of the way from U_2 to Γ: -1.00 -0.90 -0.81 -0.79 -0.69 -0.60 -0.11 -0.04 1.12 1.21 1.64 1.89 2.17 2.31 2.60 3.42
0.8 of the way from U_2 to Γ: -0.99 -0.90 -0.82 -0.78 -0.70 -0.60 -0.11 -0.03 1.12 1.19 1.64 1.91 2.22 2.35 2.61 3.42
0.9 of the way from U_2 to Γ: -0.98 -0.90 -0.82 -0.78 -0.70 -0.61 -0.11 -0.03 1.12 1.18 1.65 1.92 2.24 2.37 2.62 3.42
0.1 of the way from Γ to V_2: -0.99 -0.90 -0.82 -0.77 -0.70 -0.61 -0.10 -0.03 1.13 1.18 1.65 1.92 2.24 2.37 2.62 3.40
0.2 of the way from Γ to V_2: -1.00 -0.90 -0.82 -0.77 -0.71 -0.62 -0.10 -0.04 1.13 1.20 1.66 1.91 2.21 2.35 2.61 3.36
0.3 of the way from Γ to V_2: -1.03 -0.91 -0.82 -0.75 -0.71 -0.63 -0.09 -0.04 1.14 1.23 1.67 1.90 2.17 2.31 2.60 3.31
0.4 of the way from Γ to V_2: -1.06 -0.92 -0.81 -0.74 -0.71 -0.64 -0.08 -0.04 1.15 1.24 1.69 1.89 2.14 2.29 2.58 3.27
0.5 of the way from Γ to V_2: -1.05 -0.93 -0.81 -0.74 -0.70 -0.64 -0.08 -0.04 1.16 1.25 1.67 1.89 2.12 2.29 2.59 3.22
0.6 of the way from Γ to V_2: -1.03 -0.94 -0.82 -0.75 -0.68 -0.63 -0.07 -0.04 1.17 1.24 1.64 1.89 2.11 2.29 2.61 3.16
0.7 of the way from Γ to V_2: -1.01 -0.95 -0.83 -0.76 -0.67 -0.62 -0.07 -0.03 1.17 1.23 1.62 1.88 2.11 2.29 2.66 3.10
0.8 of the way from Γ to V_2: -1.02 -0.94 -0.84 -0.78 -0.66 -0.61 -0.06 -0.03 1.18 1.22 1.61 1.84 2.12 2.28 2.72 3.02
0.9 of the way from Γ to V_2: -1.04 -0.93 -0.84 -0.79 -0.65 -0.60 -0.06 -0.02 1.19 1.21 1.63 1.80 2.13 2.28 2.78 2.94
The bands nearest the valence top, in eV from it, for the down spin:
Γ: -1.89 -1.64 -1.59 -1.02 -1.00 -0.55 -0.41 -0.02 2.54 2.58 2.73 2.82 2.84 2.87 3.00 3.13
X: -2.02 -1.84 -1.60 -1.20 -1.07 -0.89 -0.57 -0.05 2.58 2.66 2.74 2.79 2.89 2.92 2.98 3.15
Y: -1.83 -1.77 -1.70 -1.64 -0.98 -0.93 -0.44 -0.37 2.37 2.40 2.71 2.74 2.85 2.87 2.98 3.05
Z: -1.99 -1.66 -1.61 -1.04 -1.01 -0.94 -0.45 -0.06 2.49 2.58 2.75 2.81 2.82 2.91 3.02 3.13
R_2: -1.92 -1.81 -1.64 -1.37 -1.01 -0.96 -0.50 -0.40 2.39 2.44 2.79 2.82 2.85 2.87 2.98 3.02
T_2: -1.88 -1.73 -1.62 -1.45 -0.97 -0.91 -0.40 -0.33 2.33 2.35 2.75 2.78 2.86 2.87 2.99 3.00
U_2: -1.99 -1.79 -1.60 -1.19 -1.05 -0.84 -0.64 -0.11 2.54 2.63 2.75 2.79 2.82 2.91 3.02 3.18
V_2: -1.94 -1.78 -1.63 -1.45 -0.96 -0.93 -0.46 -0.34 2.38 2.41 2.77 2.78 2.85 2.87 3.02 3.04
0.1 of the way from Γ to X: -1.89 -1.65 -1.59 -1.02 -1.00 -0.56 -0.41 -0.02 2.54 2.58 2.73 2.81 2.84 2.88 3.00 3.13
0.2 of the way from Γ to X: -1.89 -1.67 -1.59 -1.04 -1.01 -0.57 -0.43 -0.02 2.55 2.59 2.73 2.81 2.84 2.88 3.00 3.12
0.3 of the way from Γ to X: -1.90 -1.71 -1.59 -1.05 -1.02 -0.61 -0.46 -0.03 2.55 2.60 2.73 2.81 2.85 2.89 3.00 3.12
0.4 of the way from Γ to X: -1.91 -1.75 -1.59 -1.08 -1.03 -0.65 -0.49 -0.03 2.56 2.61 2.73 2.80 2.85 2.89 3.00 3.12
0.5 of the way from Γ to X: -1.92 -1.79 -1.59 -1.11 -1.04 -0.71 -0.51 -0.04 2.56 2.63 2.74 2.80 2.86 2.90 3.00 3.12
0.6 of the way from Γ to X: -1.95 -1.82 -1.59 -1.13 -1.05 -0.77 -0.53 -0.04 2.57 2.64 2.74 2.79 2.87 2.91 3.00 3.12
0.7 of the way from Γ to X: -1.98 -1.83 -1.59 -1.16 -1.06 -0.82 -0.55 -0.04 2.57 2.65 2.74 2.79 2.87 2.92 2.99 3.13
0.8 of the way from Γ to X: -2.00 -1.84 -1.60 -1.18 -1.06 -0.86 -0.56 -0.05 2.57 2.65 2.74 2.79 2.88 2.92 2.99 3.14
0.9 of the way from Γ to X: -2.02 -1.84 -1.60 -1.20 -1.07 -0.89 -0.56 -0.05 2.58 2.65 2.74 2.79 2.89 2.92 2.98 3.15
0.1 of the way from Y to Γ: -1.90 -1.76 -1.69 -1.58 -1.01 -0.90 -0.44 -0.37 2.37 2.41 2.71 2.74 2.84 2.89 2.98 3.05
0.2 of the way from Y to Γ: -1.98 -1.76 -1.69 -1.44 -1.04 -0.86 -0.45 -0.38 2.38 2.42 2.69 2.72 2.86 2.91 3.00 3.06
0.3 of the way from Y to Γ: -2.03 -1.77 -1.68 -1.27 -1.05 -0.82 -0.45 -0.38 2.39 2.44 2.68 2.70 2.88 2.93 3.02 3.07
0.4 of the way from Y to Γ: -2.04 -1.77 -1.68 -1.12 -1.06 -0.80 -0.43 -0.38 2.41 2.48 2.67 2.69 2.90 2.93 3.03 3.08
0.5 of the way from Y to Γ: -2.02 -1.76 -1.67 -1.06 -0.99 -0.77 -0.41 -0.35 2.42 2.52 2.65 2.71 2.90 2.94 3.03 3.09
0.6 of the way from Y to Γ: -1.98 -1.72 -1.66 -1.04 -0.95 -0.71 -0.41 -0.28 2.44 2.56 2.64 2.73 2.90 2.94 3.02 3.10
0.7 of the way from Y to Γ: -1.95 -1.68 -1.65 -1.03 -0.96 -0.64 -0.41 -0.19 2.47 2.59 2.67 2.74 2.89 2.93 3.00 3.12
0.8 of the way from Y to Γ: -1.92 -1.65 -1.63 -1.02 -0.98 -0.59 -0.41 -0.10 2.50 2.59 2.71 2.76 2.88 2.91 3.00 3.13
0.9 of the way from Y to Γ: -1.90 -1.64 -1.60 -1.02 -1.00 -0.56 -0.41 -0.04 2.53 2.58 2.73 2.79 2.86 2.88 3.00 3.13
0.1 of the way from Γ to Z: -1.89 -1.64 -1.59 -1.02 -1.00 -0.56 -0.41 -0.02 2.54 2.58 2.73 2.82 2.84 2.88 3.00 3.13
0.2 of the way from Γ to Z: -1.90 -1.64 -1.60 -1.02 -1.00 -0.59 -0.41 -0.03 2.54 2.58 2.74 2.81 2.83 2.88 3.00 3.13
0.3 of the way from Γ to Z: -1.90 -1.65 -1.60 -1.02 -1.00 -0.63 -0.42 -0.03 2.54 2.58 2.74 2.81 2.83 2.88 3.00 3.13
0.4 of the way from Γ to Z: -1.92 -1.65 -1.60 -1.02 -1.00 -0.68 -0.42 -0.04 2.54 2.57 2.74 2.81 2.82 2.89 3.00 3.13
0.5 of the way from Γ to Z: -1.93 -1.65 -1.60 -1.03 -1.00 -0.75 -0.43 -0.05 2.53 2.58 2.75 2.81 2.82 2.90 3.01 3.13
0.6 of the way from Γ to Z: -1.95 -1.66 -1.61 -1.03 -1.00 -0.81 -0.43 -0.05 2.52 2.58 2.75 2.81 2.81 2.90 3.01 3.13
0.7 of the way from Γ to Z: -1.97 -1.66 -1.61 -1.03 -1.00 -0.86 -0.44 -0.06 2.51 2.58 2.75 2.81 2.82 2.90 3.01 3.13
0.8 of the way from Γ to Z: -1.98 -1.66 -1.61 -1.04 -1.00 -0.91 -0.44 -0.06 2.50 2.58 2.75 2.81 2.82 2.91 3.02 3.13
0.9 of the way from Γ to Z: -1.99 -1.66 -1.61 -1.04 -1.01 -0.93 -0.45 -0.06 2.49 2.58 2.75 2.81 2.82 2.91 3.02 3.13
0.1 of the way from R_2 to Γ: -1.94 -1.82 -1.61 -1.35 -1.02 -0.94 -0.51 -0.40 2.39 2.44 2.77 2.80 2.87 2.89 2.96 3.03
0.2 of the way from R_2 to Γ: -1.96 -1.83 -1.58 -1.28 -1.04 -0.90 -0.52 -0.40 2.39 2.46 2.73 2.77 2.90 2.91 2.95 3.05
0.3 of the way from R_2 to Γ: -1.98 -1.83 -1.57 -1.19 -1.06 -0.85 -0.52 -0.41 2.40 2.48 2.69 2.75 2.91 2.93 2.96 3.06
0.4 of the way from R_2 to Γ: -1.99 -1.84 -1.57 -1.11 -1.05 -0.82 -0.49 -0.42 2.41 2.51 2.66 2.74 2.91 2.93 2.99 3.07
0.5 of the way from R_2 to Γ: -1.99 -1.84 -1.59 -1.08 -1.01 -0.77 -0.46 -0.39 2.43 2.54 2.65 2.74 2.91 2.94 3.00 3.08
0.6 of the way from R_2 to Γ: -1.98 -1.82 -1.60 -1.07 -0.99 -0.70 -0.45 -0.31 2.45 2.58 2.65 2.75 2.91 2.94 3.01 3.10
0.7 of the way from R_2 to Γ: -1.95 -1.76 -1.60 -1.05 -0.99 -0.64 -0.44 -0.21 2.48 2.59 2.67 2.75 2.90 2.92 3.00 3.12
0.8 of the way from R_2 to Γ: -1.92 -1.70 -1.60 -1.03 -1.00 -0.59 -0.43 -0.11 2.51 2.59 2.71 2.76 2.89 2.90 3.00 3.13
0.9 of the way from R_2 to Γ: -1.90 -1.65 -1.60 -1.02 -1.00 -0.56 -0.41 -0.04 2.53 2.58 2.73 2.79 2.87 2.88 3.00 3.13
0.1 of the way from Γ to T_2: -1.90 -1.64 -1.61 -1.02 -1.00 -0.55 -0.41 -0.05 2.53 2.58 2.73 2.79 2.86 2.88 3.00 3.13
0.2 of the way from Γ to T_2: -1.93 -1.64 -1.64 -1.02 -0.98 -0.57 -0.40 -0.12 2.50 2.57 2.71 2.77 2.89 2.90 3.01 3.12
0.3 of the way from Γ to T_2: -1.96 -1.68 -1.64 -1.02 -0.96 -0.59 -0.40 -0.22 2.46 2.57 2.67 2.77 2.90 2.92 3.02 3.12
0.4 of the way from Γ to T_2: -2.00 -1.73 -1.65 -1.03 -0.95 -0.64 -0.40 -0.33 2.43 2.56 2.62 2.77 2.90 2.93 3.03 3.10
0.5 of the way from Γ to T_2: -2.03 -1.76 -1.65 -1.03 -0.97 -0.69 -0.42 -0.38 2.40 2.53 2.59 2.77 2.90 2.93 3.04 3.08
0.6 of the way from Γ to T_2: -2.02 -1.77 -1.64 -1.05 -1.03 -0.74 -0.46 -0.36 2.38 2.48 2.60 2.77 2.89 2.93 3.03 3.06
0.7 of the way from Γ to T_2: -1.99 -1.77 -1.64 -1.18 -1.02 -0.79 -0.46 -0.35 2.36 2.43 2.63 2.78 2.88 2.93 3.01 3.04
0.8 of the way from Γ to T_2: -1.94 -1.75 -1.63 -1.30 -1.01 -0.84 -0.43 -0.34 2.34 2.39 2.67 2.78 2.87 2.92 3.00 3.01
0.9 of the way from Γ to T_2: -1.90 -1.74 -1.62 -1.41 -0.98 -0.88 -0.41 -0.33 2.33 2.36 2.71 2.78 2.86 2.89 2.99 3.00
0.1 of the way from U_2 to Γ: -1.99 -1.79 -1.60 -1.18 -1.05 -0.83 -0.64 -0.10 2.54 2.63 2.75 2.79 2.82 2.91 3.02 3.18
0.2 of the way from U_2 to Γ: -1.98 -1.79 -1.60 -1.18 -1.05 -0.81 -0.63 -0.10 2.54 2.63 2.74 2.79 2.82 2.91 3.02 3.18
0.3 of the way from U_2 to Γ: -1.96 -1.80 -1.59 -1.16 -1.05 -0.77 -0.61 -0.09 2.54 2.63 2.74 2.79 2.83 2.91 3.02 3.17
0.4 of the way from U_2 to Γ: -1.94 -1.79 -1.59 -1.14 -1.04 -0.72 -0.59 -0.08 2.54 2.62 2.74 2.79 2.83 2.90 3.02 3.17
0.5 of the way from U_2 to Γ: -1.92 -1.78 -1.59 -1.12 -1.03 -0.68 -0.56 -0.06 2.54 2.61 2.74 2.79 2.83 2.90 3.01 3.17
0.6 of the way from U_2 to Γ: -1.90 -1.74 -1.58 -1.09 -1.02 -0.63 -0.52 -0.05 2.54 2.61 2.74 2.79 2.83 2.90 3.01 3.16
0.7 of the way from U_2 to Γ: -1.90 -1.70 -1.59 -1.06 -1.01 -0.59 -0.48 -0.04 2.54 2.60 2.73 2.80 2.83 2.89 3.00 3.15
0.8 of the way from U_2 to Γ: -1.89 -1.67 -1.59 -1.04 -1.00 -0.57 -0.44 -0.03 2.54 2.59 2.73 2.81 2.83 2.88 3.00 3.14
0.9 of the way from U_2 to Γ: -1.89 -1.65 -1.59 -1.03 -1.00 -0.56 -0.42 -0.02 2.54 2.58 2.73 2.81 2.84 2.88 3.00 3.13
0.1 of the way from Γ to V_2: -1.90 -1.65 -1.60 -1.02 -1.00 -0.56 -0.42 -0.04 2.53 2.58 2.73 2.80 2.85 2.89 3.00 3.13
0.2 of the way from Γ to V_2: -1.91 -1.69 -1.61 -1.02 -1.00 -0.58 -0.44 -0.11 2.49 2.59 2.71 2.77 2.87 2.91 3.01 3.12
0.3 of the way from Γ to V_2: -1.92 -1.75 -1.60 -1.04 -0.98 -0.62 -0.47 -0.19 2.46 2.59 2.68 2.76 2.88 2.92 3.03 3.11
0.4 of the way from Γ to V_2: -1.91 -1.81 -1.59 -1.06 -0.97 -0.68 -0.48 -0.28 2.42 2.57 2.67 2.75 2.88 2.92 3.05 3.10
0.5 of the way from Γ to V_2: -1.90 -1.86 -1.57 -1.08 -0.98 -0.76 -0.47 -0.35 2.40 2.52 2.67 2.74 2.89 2.92 3.06 3.09
0.6 of the way from Γ to V_2: -1.90 -1.88 -1.55 -1.10 -1.03 -0.82 -0.45 -0.39 2.38 2.48 2.69 2.74 2.88 2.92 3.05 3.09
0.7 of the way from Γ to V_2: -1.92 -1.89 -1.53 -1.19 -1.04 -0.85 -0.46 -0.38 2.37 2.45 2.70 2.75 2.87 2.91 3.03 3.08
0.8 of the way from Γ to V_2: -1.94 -1.90 -1.54 -1.32 -1.02 -0.87 -0.46 -0.36 2.37 2.43 2.72 2.78 2.86 2.89 3.02 3.07
0.9 of the way from Γ to V_2: -1.93 -1.84 -1.58 -1.42 -0.99 -0.90 -0.46 -0.35 2.38 2.41 2.75 2.79 2.85 2.88 3.02 3.05
The density of states per eV and atom, smeared by 0.1 eV, against the energy in eV from the valence top. An orbital's share counts only what lies in the atoms' spheres. Energies with no states are left out. Columns: total, Cr d, As p, Br p, Br d, up, down.
-5.4: 0.05 0.00 0.00 0.02 0.00 0.05 0.00
-5.2: 0.29 0.01 0.01 0.11 0.00 0.25 0.04
-5.0: 0.61 0.02 0.02 0.25 0.00 0.35 0.26
-4.8: 0.60 0.02 0.01 0.25 0.00 0.24 0.35
-4.6: 0.67 0.03 0.01 0.29 0.00 0.36 0.31
-4.4: 1.01 0.04 0.02 0.44 0.00 0.55 0.47
-4.2: 1.04 0.05 0.03 0.45 0.00 0.49 0.55
-4.0: 0.82 0.05 0.02 0.37 0.00 0.41 0.41
-3.8: 0.74 0.05 0.02 0.34 0.00 0.38 0.36
-3.6: 0.81 0.06 0.01 0.38 0.00 0.45 0.36
-3.4: 1.01 0.08 0.01 0.49 0.00 0.57 0.45
-3.2: 1.12 0.10 0.02 0.55 0.00 0.60 0.53
-3.0: 1.10 0.09 0.02 0.55 0.00 0.55 0.55
-2.8: 1.11 0.09 0.02 0.56 0.00 0.54 0.57
-2.6: 1.13 0.09 0.03 0.57 0.00 0.59 0.54
-2.4: 1.12 0.10 0.04 0.56 0.00 0.56 0.56
-2.2: 0.98 0.10 0.04 0.48 0.00 0.47 0.51
-2.0: 0.79 0.12 0.04 0.36 0.00 0.39 0.41
-1.8: 0.72 0.18 0.05 0.25 0.00 0.44 0.28
-1.6: 0.65 0.18 0.05 0.22 0.00 0.41 0.24
-1.4: 0.53 0.25 0.03 0.12 0.00 0.46 0.07
-1.2: 0.85 0.50 0.05 0.11 0.00 0.73 0.12
-1.0: 1.03 0.48 0.14 0.16 0.00 0.67 0.36
-0.8: 0.74 0.34 0.10 0.12 0.00 0.56 0.18
-0.6: 0.57 0.25 0.09 0.09 0.00 0.43 0.14
-0.4: 0.32 0.06 0.11 0.04 0.00 0.04 0.28
-0.2: 0.24 0.09 0.05 0.03 0.00 0.18 0.06
0.0: 0.34 0.15 0.06 0.04 0.00 0.30 0.04
0.2: 0.02 0.01 0.00 0.00 0.00 0.02 0.00
1.0: 0.07 0.05 0.00 0.01 0.00 0.07 0.00
1.2: 0.37 0.26 0.00 0.04 0.00 0.37 0.00
1.4: 0.08 0.05 0.00 0.01 0.00 0.08 0.00
1.6: 0.16 0.09 0.01 0.02 0.00 0.16 0.00
1.8: 0.24 0.12 0.02 0.03 0.00 0.24 0.00
2.0: 0.26 0.12 0.04 0.03 0.00 0.26 0.00
2.2: 0.28 0.13 0.04 0.03 0.00 0.25 0.03
2.4: 0.38 0.21 0.02 0.02 0.01 0.13 0.26
2.6: 0.52 0.31 0.02 0.02 0.01 0.13 0.39
2.8: 0.69 0.45 0.02 0.03 0.01 0.09 0.60
3.0: 0.65 0.45 0.01 0.02 0.01 0.05 0.60
3.2: 0.70 0.48 0.03 0.03 0.01 0.09 0.61
3.4: 0.88 0.63 0.03 0.03 0.01 0.08 0.80
3.6: 0.51 0.36 0.01 0.02 0.01 0.01 0.50
3.8: 0.29 0.19 0.01 0.01 0.00 0.00 0.29
4.0: 0.42 0.27 0.03 0.02 0.01 0.00 0.42
4.2: 0.25 0.15 0.02 0.01 0.00 0.00 0.25
4.4: 0.19 0.10 0.02 0.01 0.00 0.00 0.19
4.6: 0.07 0.03 0.01 0.00 0.00 0.01 0.06
4.8: 0.04 0.00 0.00 0.00 0.00 0.03 0.01
5.0: 0.07 0.00 0.00 0.00 0.00 0.06 0.01
5.2: 0.13 0.00 0.00 0.00 0.01 0.09 0.05
5.4: 0.23 0.00 0.00 0.01 0.01 0.16 0.06
5.6: 0.32 0.01 0.00 0.01 0.02 0.22 0.10
5.8: 0.39 0.01 0.00 0.02 0.02 0.18 0.21
6.0: 0.50 0.01 0.01 0.03 0.03 0.28 0.22
6.2: 0.45 0.01 0.01 0.03 0.03 0.25 0.20
6.4: 0.58 0.02 0.01 0.04 0.04 0.30 0.28
6.6: 0.62 0.02 0.01 0.04 0.04 0.33 0.30
6.8: 0.62 0.02 0.01 0.04 0.05 0.32 0.30
7.0: 0.60 0.02 0.01 0.04 0.05 0.29 0.31
7.2: 0.53 0.02 0.01 0.03 0.05 0.29 0.24
7.4: 0.64 0.02 0.01 0.04 0.06 0.36 0.27
7.6: 0.70 0.02 0.01 0.04 0.07 0.36 0.34
7.8: 0.76 0.03 0.01 0.05 0.08 0.36 0.41
8.0: 0.77 0.03 0.01 0.05 0.08 0.38 0.39
8.2: 0.76 0.03 0.01 0.05 0.08 0.38 0.38
8.4: 0.77 0.03 0.01 0.06 0.09 0.41 0.36
8.6: 0.81 0.03 0.01 0.06 0.09 0.41 0.40
8.8: 0.87 0.03 0.01 0.07 0.10 0.43 0.45
9.0: 0.77 0.02 0.01 0.06 0.09 0.36 0.41
9.2: 0.76 0.02 0.01 0.06 0.09 0.37 0.39
9.4: 0.77 0.02 0.01 0.06 0.10 0.41 0.36
9.6: 0.76 0.02 0.01 0.07 0.09 0.38 0.39
9.8: 0.73 0.02 0.01 0.06 0.09 0.32 0.41

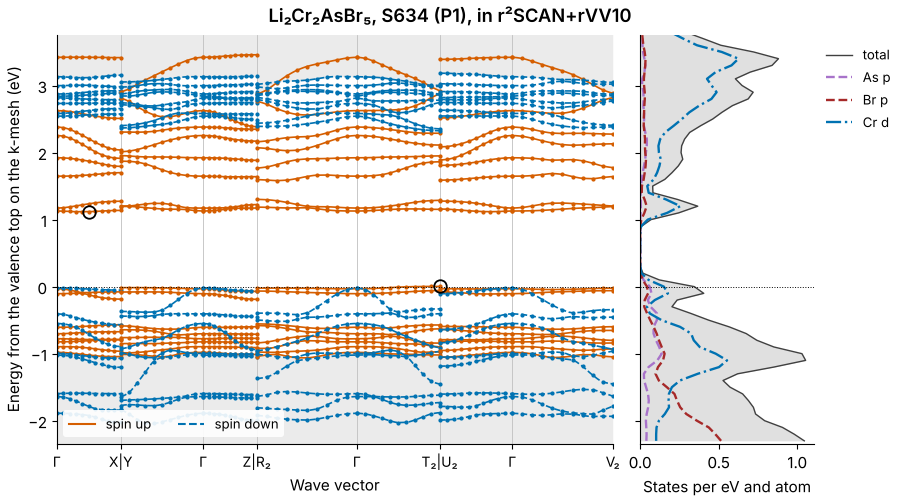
Bands and density of states of S634, in its cell of 20 atoms. The gap is 1.12 eV and indirect. The valence top lies at T₂ with most weight on Cr d, and the conduction bottom between Γ and X with most on Cr d. Dots are calculated levels and lines join them in order of energy; only 16 bands round the valence top were kept for each spin, and any others lie in the grey areas. Rings mark the band edges.

S7, an ordered state, has 20 atoms in the cell that was calculated.
Its relaxation, from the learned potential's structure, with the volume in Å³/atom, the pressure in GPa, the largest force in eV/Å and the energy in meV/atom above the last step's:
23.930 +0.49 0.188 +0.98
24.411 +0.06 0.204 +1.05
24.157 +0.06 0.052 +0.06
24.150 +0.06 0.020 +0.01
24.178 +0.04 0.009 0.00
Relaxed:
Pm; a 7.476, b 3.657, c 17.847, α 90.0, β 97.7, γ 90.0
Li 1a 0.268 0.000 0.308
Li 1b 0.070 0.500 0.463
Li 1a 0.749 0.000 0.293
Li 1b 0.552 0.500 0.449
Cr 1b 0.959 0.500 0.138
Cr 1b 0.135 0.500 0.868
Cr 1a 0.860 0.000 0.619
Cr 1a 0.681 0.000 0.889
As 1b 0.444 0.500 0.828
As 1a 0.372 0.000 0.929
Br 1b 0.886 0.500 0.965
Br 1b 0.508 0.500 0.298
Br 1b 0.009 0.500 0.299
Br 1a 0.721 0.000 0.135
Br 1a 0.311 0.000 0.459
Br 1a 0.191 0.000 0.131
Br 1a 0.810 0.000 0.458
Br 1a 0.930 0.000 0.792
Br 1b 0.627 0.500 0.625
Br 1b 0.098 0.500 0.622
Li has 5 or 6 Br at 2.58–2.91 Å; Cr has 5 or 6 As/Br at 2.51–2.86 Å; As–As contacts of 2.67 Å.
By those neighbours, the Li polyhedra share corners and edges with one another and form sheets; the Cr polyhedra share edges with one another and form chains and sheets. All the bonds between cations and anions together form sheets.

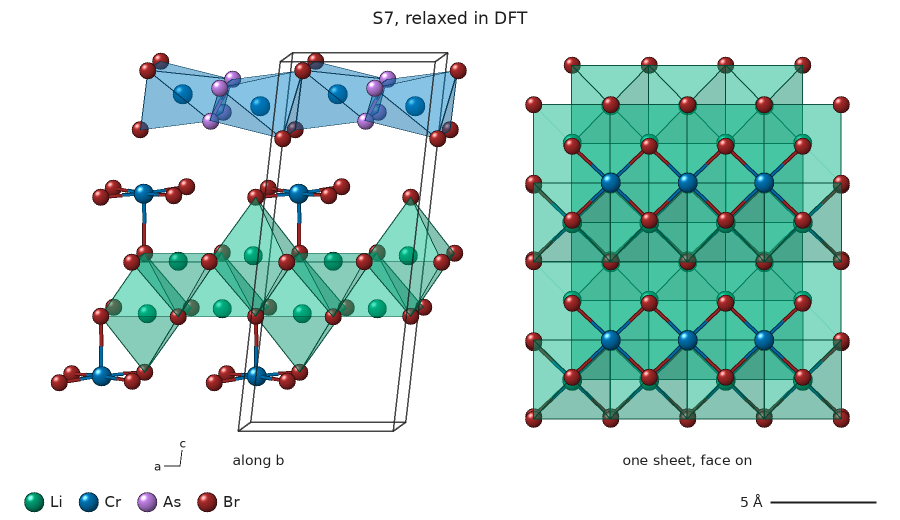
S7, relaxed in DFT, seen along b (left) and as one sheet, face on (right), with its conventional cell outlined. Polyhedra are drawn round Li and Cr where four to nine neighbours enclose it.

Volume 24.18 Å³/atom. Energy +20.4 meV/atom above DFT's lowest, where the learned potential had +0.3 above its own lowest of these.
On the final k-mesh, 6×3×2, the largest force is 0.009 eV/Å.
The gap is 0.37 eV, and direct to within 0.005 eV.
The valence top lies at k = (0.167, 0.333, 0.000) in the calculated cell's axes in the up spin, and is, by the weights at the k-mesh's own edge, 75% Cr d and 22% Br p. Its inverse masses along x, y and z are 0.09, 0.26 and 1.21 per electron mass.
The conduction bottom lies at k = (0.167, 0.000, 0.000) in the calculated cell's axes in the up spin, and is, by the weights at the k-mesh's own edge, 75% Cr d, 12% As p and 8% Br p. Its inverse masses along x, y and z are 0.10, 2.80 and 0.01 per electron mass.
The net moment's size is 16.00 μB for the 20 atoms, with Cr 3.41 in the atoms' spheres.
The relaxation and the bands in r²SCAN+rVV10 took 5708 s on 16 CPU cores (Intel(R) Xeon(R) Processor).
The bands nearest the valence top, in eV from it, for the up spin:
Γ: -1.17 -0.81 -0.77 -0.67 -0.65 -0.55 -0.38 -0.06 1.04 1.42 1.42 1.77 1.83 3.08 3.21 4.18
Z: -1.31 -1.31 -0.90 -0.90 -0.55 -0.55 -0.29 -0.28 1.16 1.16 1.57 1.57 2.00 2.00 4.14 4.15
D: -1.31 -1.31 -0.90 -0.90 -0.54 -0.54 -0.29 -0.29 1.16 1.16 1.57 1.57 2.00 2.00 4.14 4.15
B: -1.17 -0.80 -0.78 -0.65 -0.65 -0.61 -0.26 -0.11 1.04 1.42 1.42 1.75 1.83 3.08 3.28 3.89
A: -1.02 -0.84 -0.80 -0.80 -0.53 -0.48 -0.17 -0.15 0.86 1.20 1.36 1.37 1.77 3.15 4.06 4.29
E: -1.29 -1.29 -0.87 -0.87 -0.63 -0.63 -0.24 -0.23 1.18 1.18 1.30 1.31 2.25 2.25 4.16 4.16
C_2: -1.29 -1.29 -0.87 -0.86 -0.63 -0.63 -0.24 -0.23 1.18 1.18 1.30 1.31 2.25 2.25 4.16 4.16
Y_2: -1.02 -0.83 -0.81 -0.80 -0.52 -0.49 -0.31 -0.02 0.86 1.20 1.36 1.36 1.77 3.15 4.07 4.34
0.5 of the way from Γ to Z: -1.12 -1.08 -1.05 -1.02 -0.56 -0.50 -0.29 -0.08 0.47 1.16 1.16 1.60 1.70 3.39 4.15 5.05
0.5 of the way from Z to D: -1.31 -1.31 -0.90 -0.90 -0.54 -0.54 -0.29 -0.28 1.16 1.16 1.57 1.57 2.00 2.00 4.14 4.15
0.5 of the way from D to B: -1.10 -1.10 -1.04 -1.03 -0.55 -0.54 -0.20 -0.15 0.46 1.16 1.16 1.60 1.70 3.39 4.15 5.09
0.5 of the way from B to Γ: -1.17 -0.80 -0.78 -0.66 -0.65 -0.58 -0.32 -0.08 1.04 1.42 1.42 1.76 1.83 3.08 3.24 3.99
0.5 of the way from Γ to A: -1.21 -0.81 -0.80 -0.69 -0.61 -0.51 -0.28 -0.05 0.95 1.39 1.39 1.45 1.81 3.12 3.53 4.38
0.5 of the way from A to E: -1.10 -1.06 -1.04 -0.93 -0.69 -0.46 -0.22 -0.11 0.46 0.90 0.92 1.58 1.72 3.37 4.40 4.92
0.5 of the way from E to Z: -1.29 -1.29 -0.88 -0.88 -0.58 -0.58 -0.27 -0.27 1.18 1.18 1.42 1.42 2.10 2.10 4.24 4.24
0.5 of the way from Z to C_2: -1.29 -1.29 -0.88 -0.88 -0.58 -0.58 -0.27 -0.26 1.18 1.18 1.42 1.42 2.10 2.10 4.25 4.25
0.5 of the way from C_2 to Y_2: -1.11 -1.05 -1.05 -0.92 -0.68 -0.47 -0.29 -0.03 0.45 0.90 0.92 1.58 1.72 3.37 4.40 4.93
0.5 of the way from Y_2 to Γ: -1.21 -0.81 -0.80 -0.69 -0.62 -0.48 -0.33 -0.01 0.95 1.39 1.39 1.45 1.81 3.12 3.53 4.31
The bands nearest the valence top, in eV from it, for the down spin:
Γ: -2.31 -2.24 -2.22 -2.15 -2.11 -1.99 -1.95 -1.13 0.43 1.52 2.09 2.31 2.33 2.69 2.99 3.00
Z: -2.93 -2.92 -2.62 -2.62 -2.20 -2.20 -2.15 -2.15 1.18 1.18 2.20 2.20 2.89 2.90 3.16 3.17
D: -2.93 -2.92 -2.61 -2.61 -2.20 -2.20 -2.15 -2.15 1.18 1.18 2.20 2.20 2.89 2.89 3.17 3.17
B: -2.43 -2.25 -2.21 -2.12 -2.11 -1.99 -1.95 -1.13 0.42 1.52 2.09 2.31 2.33 2.69 2.99 3.00
A: -2.37 -2.34 -2.23 -2.22 -2.18 -2.02 -1.93 -1.03 0.62 1.39 1.98 2.45 2.46 2.60 2.87 3.02
E: -3.03 -3.03 -2.90 -2.90 -2.59 -2.59 -2.21 -2.21 1.03 1.03 2.60 2.60 2.93 2.93 2.96 2.96
C_2: -3.03 -3.03 -2.90 -2.90 -2.59 -2.59 -2.21 -2.21 1.03 1.03 2.60 2.60 2.92 2.92 2.96 2.97
Y_2: -2.37 -2.34 -2.22 -2.20 -2.17 -2.02 -1.93 -1.03 0.62 1.39 1.98 2.45 2.46 2.60 2.87 3.02
0.5 of the way from Γ to Z: -2.77 -2.69 -2.67 -2.50 -2.40 -2.29 -2.14 -1.33 0.41 2.07 2.36 2.36 2.84 2.96 3.06 3.08
0.5 of the way from Z to D: -2.93 -2.92 -2.61 -2.61 -2.20 -2.20 -2.15 -2.15 1.18 1.18 2.20 2.20 2.89 2.89 3.17 3.17
0.5 of the way from D to B: -2.79 -2.71 -2.56 -2.50 -2.47 -2.28 -2.14 -1.33 0.41 2.07 2.36 2.36 2.84 2.95 3.05 3.08
0.5 of the way from B to Γ: -2.37 -2.25 -2.21 -2.13 -2.11 -1.99 -1.95 -1.13 0.43 1.52 2.09 2.31 2.33 2.69 2.99 3.00
0.5 of the way from Γ to A: -2.46 -2.23 -2.21 -2.18 -2.12 -2.04 -1.91 -1.08 0.52 1.45 2.02 2.39 2.40 2.72 2.88 2.88
0.5 of the way from A to E: -2.90 -2.84 -2.61 -2.60 -2.47 -2.45 -2.25 -1.28 0.50 2.04 2.47 2.68 2.79 2.84 2.94 2.98
0.5 of the way from E to Z: -2.94 -2.94 -2.64 -2.63 -2.52 -2.52 -2.20 -2.20 1.10 1.10 2.34 2.34 2.91 2.91 3.18 3.18
0.5 of the way from Z to C_2: -2.94 -2.94 -2.64 -2.64 -2.52 -2.51 -2.20 -2.20 1.10 1.10 2.34 2.34 2.91 2.92 3.18 3.18
0.5 of the way from C_2 to Y_2: -2.88 -2.81 -2.69 -2.56 -2.54 -2.37 -2.25 -1.28 0.50 2.03 2.47 2.67 2.79 2.84 2.96 2.97
0.5 of the way from Y_2 to Γ: -2.46 -2.24 -2.21 -2.18 -2.13 -2.04 -1.91 -1.08 0.52 1.45 2.03 2.39 2.40 2.72 2.88 2.88
The density of states per eV and atom, smeared by 0.1 eV, against the energy in eV from the valence top. An orbital's share counts only what lies in the atoms' spheres. Energies with no states are left out. Columns: total, Cr d, As p, Br p, Br d, up, down.
-6.2: 0.08 0.00 0.00 0.03 0.00 0.08 0.00
-6.0: 0.19 0.01 0.01 0.07 0.00 0.18 0.01
-5.8: 0.32 0.01 0.01 0.13 0.00 0.20 0.12
-5.6: 0.33 0.01 0.01 0.14 0.00 0.14 0.19
-5.4: 0.43 0.01 0.01 0.18 0.00 0.23 0.20
-5.2: 0.44 0.02 0.01 0.19 0.00 0.27 0.17
-5.0: 0.94 0.03 0.02 0.41 0.00 0.54 0.40
-4.8: 1.13 0.03 0.02 0.51 0.00 0.53 0.60
-4.6: 0.95 0.04 0.03 0.42 0.00 0.46 0.49
-4.4: 0.89 0.04 0.03 0.40 0.00 0.47 0.42
-4.2: 1.00 0.06 0.04 0.45 0.00 0.58 0.42
-4.0: 0.86 0.06 0.05 0.38 0.00 0.43 0.43
-3.8: 0.94 0.07 0.03 0.44 0.00 0.48 0.46
-3.6: 1.00 0.07 0.04 0.47 0.00 0.54 0.46
-3.4: 1.15 0.07 0.07 0.54 0.00 0.52 0.63
-3.2: 1.00 0.06 0.06 0.48 0.00 0.48 0.52
-3.0: 1.17 0.06 0.06 0.59 0.00 0.59 0.58
-2.8: 1.32 0.05 0.06 0.70 0.00 0.61 0.71
-2.6: 0.98 0.03 0.03 0.55 0.00 0.43 0.55
-2.4: 0.76 0.06 0.05 0.37 0.00 0.38 0.38
-2.2: 0.71 0.09 0.08 0.29 0.00 0.32 0.39
-2.0: 0.47 0.18 0.02 0.14 0.00 0.34 0.14
-1.8: 0.43 0.28 0.01 0.04 0.00 0.41 0.02
-1.6: 0.64 0.45 0.03 0.04 0.00 0.58 0.06
-1.4: 0.46 0.33 0.02 0.02 0.00 0.44 0.02
-1.2: 0.65 0.43 0.05 0.04 0.00 0.58 0.08
-1.0: 0.45 0.29 0.03 0.04 0.00 0.41 0.04
-0.8: 0.31 0.21 0.01 0.04 0.00 0.31 0.00
-0.6: 0.35 0.22 0.03 0.02 0.00 0.35 0.00
-0.4: 0.25 0.17 0.01 0.02 0.00 0.25 0.00
-0.2: 0.26 0.18 0.00 0.03 0.00 0.26 0.00
0.0: 0.12 0.08 0.00 0.02 0.00 0.12 0.00
0.2: 0.02 0.01 0.00 0.00 0.00 0.02 0.01
0.4: 0.15 0.05 0.03 0.01 0.00 0.07 0.08
0.6: 0.10 0.04 0.02 0.01 0.00 0.05 0.05
0.8: 0.13 0.05 0.03 0.01 0.00 0.06 0.07
1.0: 0.25 0.14 0.02 0.03 0.00 0.20 0.05
1.2: 0.27 0.15 0.02 0.03 0.00 0.23 0.04
1.4: 0.27 0.14 0.03 0.04 0.00 0.23 0.04
1.6: 0.25 0.10 0.05 0.02 0.00 0.17 0.07
1.8: 0.12 0.04 0.03 0.01 0.00 0.09 0.03
2.0: 0.15 0.05 0.04 0.00 0.00 0.07 0.08
2.2: 0.22 0.08 0.04 0.00 0.00 0.10 0.12
2.4: 0.27 0.15 0.01 0.00 0.01 0.01 0.26
2.6: 0.20 0.12 0.00 0.00 0.00 0.00 0.20
2.8: 0.33 0.20 0.01 0.01 0.01 0.01 0.32
3.0: 0.64 0.36 0.05 0.02 0.01 0.10 0.54
3.2: 0.88 0.53 0.05 0.03 0.02 0.11 0.78
3.4: 0.80 0.56 0.01 0.03 0.01 0.01 0.79
3.6: 0.70 0.50 0.01 0.02 0.01 0.01 0.69
3.8: 0.51 0.33 0.02 0.02 0.01 0.04 0.48
4.0: 0.38 0.20 0.02 0.02 0.01 0.08 0.30
4.2: 0.43 0.18 0.02 0.02 0.01 0.16 0.27
4.4: 0.23 0.09 0.02 0.01 0.00 0.06 0.17
4.6: 0.19 0.04 0.01 0.01 0.01 0.12 0.07
4.8: 0.25 0.01 0.00 0.02 0.02 0.22 0.03
5.0: 0.35 0.01 0.01 0.02 0.02 0.27 0.08
5.2: 0.40 0.02 0.01 0.03 0.02 0.22 0.18
5.4: 0.47 0.02 0.01 0.03 0.03 0.26 0.22
5.6: 0.50 0.02 0.01 0.03 0.04 0.28 0.22
5.8: 0.65 0.02 0.01 0.04 0.05 0.29 0.36
6.0: 0.74 0.03 0.01 0.04 0.06 0.32 0.41

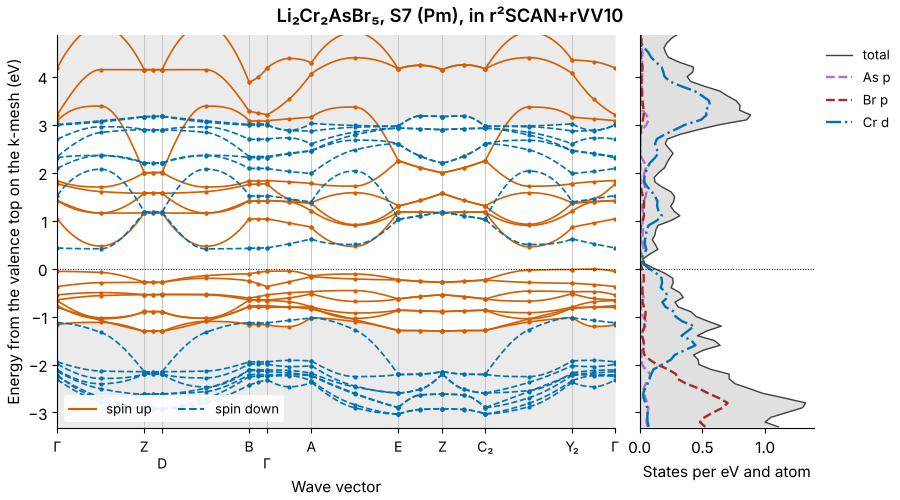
Bands and density of states of S7, in its cell of 20 atoms. The gap is 0.37 eV and direct to within 0.005 eV. The valence top lies at k = (0.17, 0.33, 0.00) in the calculated cell's axes with most weight on Cr d, and the conduction bottom at k = (0.17, 0.00, 0.00) in the calculated cell's axes with most on Cr d. Dots are calculated levels and lines join them in order of energy; only 16 bands round the valence top were kept for each spin, and any others lie in the grey areas.

S8, an ordered state, has 60 atoms in the cell that was calculated.
Its relaxation, from the learned potential's structure, with the volume in Å³/atom, the pressure in GPa, the largest force in eV/Å and the energy in meV/atom above the last step's:
23.168 +0.39 0.277 +2.33
22.890 +0.60 0.240 +2.05
23.063 +0.21 0.082 +0.48
23.258 -0.03 0.039 +0.25
23.258 -0.09 0.037 +0.25
22.937 +0.17 0.231 +0.87
23.258 -0.09 0.037 +0.25
22.936 +0.16 0.230 +0.86
23.087 +0.16 0.051 +0.12
23.181 +0.07 0.089 +0.10
23.427 -0.09 0.211 +0.67
23.222 -0.06 0.020 +0.05
23.222 -0.05 0.020 +0.05
22.882 +0.24 0.237 +0.83
23.140 +0.15 0.026 +0.01
23.207 +0.03 0.046 +0.03
23.309 -0.08 0.140 +0.24
23.140 +0.06 0.024 +0.01
23.482 -0.14 0.332 +1.07
23.139 -0.02 0.093 +0.08
23.121 +0.08 0.061 +0.07
23.125 +0.09 0.018 0.00
Relaxed:
P1; a 8.343, b 10.372, c 17.079, α 91.0, β 95.8, γ 109.1
Li 0.315 0.095 0.697
Li 0.608 0.162 0.536
Li 0.661 0.926 0.706
Li 0.952 0.995 0.551
Li 0.982 0.761 0.700
Li 0.277 0.832 0.540
Li 0.326 0.591 0.710
Li 0.622 0.662 0.551
Li 0.651 0.429 0.699
Li 0.942 0.498 0.543
Li 0.996 0.261 0.714
Li 0.289 0.328 0.553
Cr 0.698 0.194 0.876
Cr 0.536 0.217 0.136
Cr 0.568 0.893 0.359
Cr 0.752 0.879 0.126
Cr 0.364 0.859 0.873
Cr 0.214 0.865 0.135
Cr 0.239 0.564 0.377
Cr 0.391 0.560 0.116
Cr 0.035 0.530 0.891
Cr 0.853 0.546 0.125
Cr 0.906 0.230 0.374
Cr 0.069 0.208 0.114
As 0.775 0.124 0.180
As 0.515 0.969 0.080
As 0.478 0.802 0.193
As 0.128 0.623 0.057
As 0.091 0.455 0.170
As 0.829 0.301 0.070
Br 0.333 0.318 0.039
Br 0.656 0.177 0.708
Br 0.990 0.011 0.709
Br 0.378 0.106 0.881
Br 0.615 0.913 0.540
Br 0.685 0.946 0.875
Br 0.280 0.079 0.540
Br 0.272 0.107 0.211
Br 0.585 0.142 0.373
Br 0.892 0.983 0.369
Br 0.006 0.972 0.040
Br 0.322 0.845 0.706
Br 0.655 0.678 0.709
Br 0.044 0.774 0.876
Br 0.281 0.578 0.544
Br 0.350 0.612 0.874
Br 0.949 0.746 0.542
Br 0.948 0.772 0.213
Br 0.254 0.811 0.376
Br 0.560 0.650 0.374
Br 0.658 0.653 0.037
Br 0.989 0.511 0.710
Br 0.324 0.343 0.710
Br 0.712 0.440 0.881
Br 0.948 0.246 0.542
Br 0.019 0.281 0.877
Br 0.614 0.412 0.541
Br 0.599 0.453 0.210
Br 0.918 0.477 0.375
Br 0.225 0.318 0.370
Li has 5 or 6 Br at 2.56–3.08 Å (uncounted ones from 3.09); Cr has 5 or 6 As/Br at 2.52–2.92 Å; As–As contacts of 2.60–2.67 Å.
By those neighbours, the Li polyhedra share corners and edges with one another and form sheets; the Cr polyhedra share corners and edges with one another and form sheets. All the bonds between cations and anions together form a three-dimensional network.

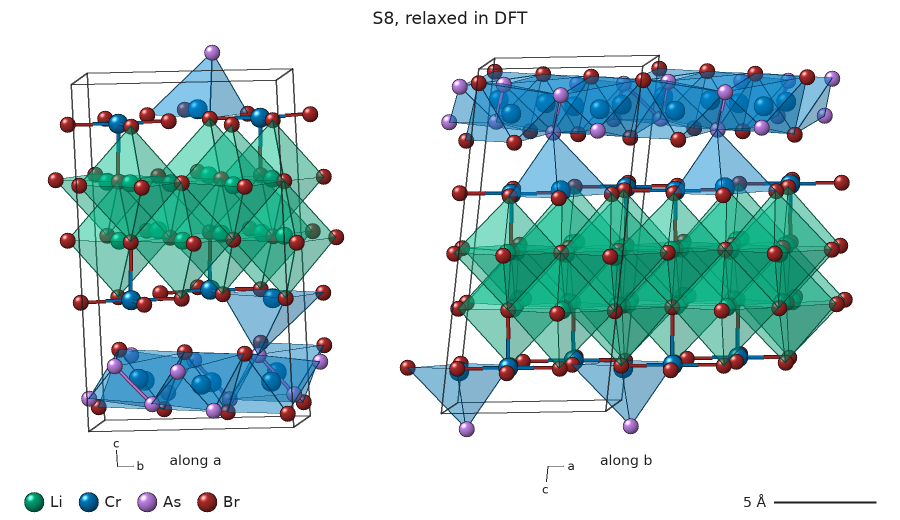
S8, relaxed in DFT, seen along a (left) and along b (right), with its conventional cell outlined. Polyhedra are drawn round Li and Cr where four to nine neighbours enclose it.

Volume 23.12 Å³/atom. Energy +17.9 meV/atom above DFT's lowest, where the learned potential had +0.4 above its own lowest of these.
On the final k-mesh, 3×3×2, the largest force is 0.020 eV/Å.
It is a metal, with 0.180 states per eV and atom at the Fermi level (0.180 up and 0.000 down), whose weight in the atoms' spheres is 76% Cr d, 11% Br p and 9% As p.
The net moment's size is 46.00 μB for the 60 atoms, with Cr 3.25 to 3.39 and As -0.23 to -0.01 in the atoms' spheres.
The relaxation and the bands in r²SCAN+rVV10 took 8977 s on 16 CPU cores (AMD EPYC), not counting earlier runs of it.
The density of states per eV and atom, smeared by 0.1 eV, against the energy in eV from the Fermi level. An orbital's share counts only what lies in the atoms' spheres. Energies with no states are left out. Columns: total, Cr d, As p, Br p, Br d, up, down.
-6.2: 0.01 0.00 0.00 0.00 0.00 0.01 0.00
-6.0: 0.10 0.00 0.00 0.04 0.00 0.10 0.00
-5.8: 0.19 0.01 0.01 0.07 0.00 0.16 0.02
-5.6: 0.41 0.01 0.01 0.16 0.00 0.27 0.14
-5.4: 0.50 0.02 0.01 0.20 0.00 0.27 0.23
-5.2: 0.72 0.02 0.01 0.31 0.00 0.36 0.36
-5.0: 1.08 0.03 0.02 0.47 0.00 0.55 0.53
-4.8: 1.03 0.03 0.02 0.46 0.00 0.50 0.53
-4.6: 0.86 0.03 0.03 0.38 0.00 0.45 0.41
-4.4: 0.92 0.04 0.03 0.41 0.00 0.47 0.45
-4.2: 0.87 0.06 0.03 0.39 0.00 0.48 0.39
-4.0: 0.83 0.05 0.03 0.38 0.00 0.42 0.41
-3.8: 0.95 0.06 0.04 0.45 0.00 0.48 0.47
-3.6: 1.04 0.08 0.04 0.50 0.00 0.56 0.48
-3.4: 1.06 0.07 0.04 0.52 0.00 0.54 0.52
-3.2: 1.14 0.07 0.05 0.57 0.00 0.56 0.57
-3.0: 1.22 0.07 0.05 0.62 0.00 0.59 0.63
-2.8: 1.07 0.06 0.05 0.55 0.00 0.51 0.56
-2.6: 0.99 0.05 0.06 0.52 0.00 0.46 0.54
-2.4: 0.89 0.06 0.05 0.45 0.00 0.41 0.48
-2.2: 0.65 0.11 0.06 0.26 0.00 0.32 0.33
-2.0: 0.50 0.20 0.05 0.11 0.00 0.34 0.15
-1.8: 0.59 0.39 0.03 0.05 0.00 0.56 0.03
-1.6: 0.65 0.42 0.04 0.04 0.00 0.57 0.08
-1.4: 0.59 0.41 0.02 0.04 0.00 0.56 0.02
-1.2: 0.64 0.40 0.05 0.06 0.00 0.55 0.10
-1.0: 0.52 0.29 0.06 0.05 0.00 0.42 0.10
-0.8: 0.30 0.17 0.03 0.03 0.00 0.27 0.04
-0.6: 0.20 0.12 0.01 0.03 0.00 0.20 0.00
-0.4: 0.10 0.06 0.01 0.01 0.00 0.10 0.00
-0.2: 0.24 0.16 0.02 0.02 0.00 0.24 0.00
0.0: 0.21 0.13 0.02 0.02 0.00 0.21 0.00
0.2: 0.02 0.01 0.00 0.00 0.00 0.02 0.00
0.4: 0.02 0.01 0.01 0.00 0.00 0.00 0.02
0.6: 0.12 0.05 0.02 0.01 0.00 0.07 0.06
0.8: 0.26 0.14 0.02 0.03 0.00 0.20 0.05
1.0: 0.25 0.14 0.02 0.04 0.00 0.22 0.03
1.2: 0.21 0.13 0.01 0.03 0.00 0.21 0.00
1.4: 0.20 0.09 0.04 0.02 0.00 0.13 0.07
1.6: 0.19 0.07 0.04 0.01 0.00 0.10 0.09
1.8: 0.21 0.08 0.05 0.01 0.00 0.14 0.07
2.0: 0.15 0.06 0.03 0.01 0.00 0.10 0.05
2.2: 0.17 0.09 0.01 0.01 0.00 0.04 0.13
2.4: 0.34 0.19 0.02 0.01 0.01 0.04 0.31
2.6: 0.40 0.24 0.01 0.01 0.01 0.03 0.37
2.8: 0.62 0.39 0.02 0.02 0.01 0.05 0.58
3.0: 0.75 0.49 0.02 0.03 0.01 0.05 0.70
3.2: 0.85 0.57 0.03 0.03 0.01 0.06 0.78
3.4: 0.72 0.48 0.03 0.02 0.01 0.06 0.66
3.6: 0.40 0.29 0.01 0.01 0.00 0.01 0.40
3.8: 0.30 0.21 0.01 0.01 0.00 0.01 0.29
4.0: 0.29 0.16 0.02 0.01 0.01 0.06 0.23
4.2: 0.35 0.15 0.02 0.02 0.01 0.11 0.24
4.4: 0.28 0.11 0.03 0.01 0.01 0.09 0.19
4.6: 0.26 0.06 0.02 0.02 0.01 0.15 0.11
4.8: 0.19 0.01 0.01 0.01 0.01 0.16 0.03
5.0: 0.31 0.01 0.01 0.02 0.02 0.23 0.08
5.2: 0.42 0.02 0.01 0.03 0.02 0.26 0.16
5.4: 0.43 0.02 0.01 0.02 0.03 0.23 0.20
5.6: 0.46 0.02 0.01 0.03 0.03 0.25 0.21
5.8: 0.64 0.02 0.01 0.03 0.05 0.30 0.34

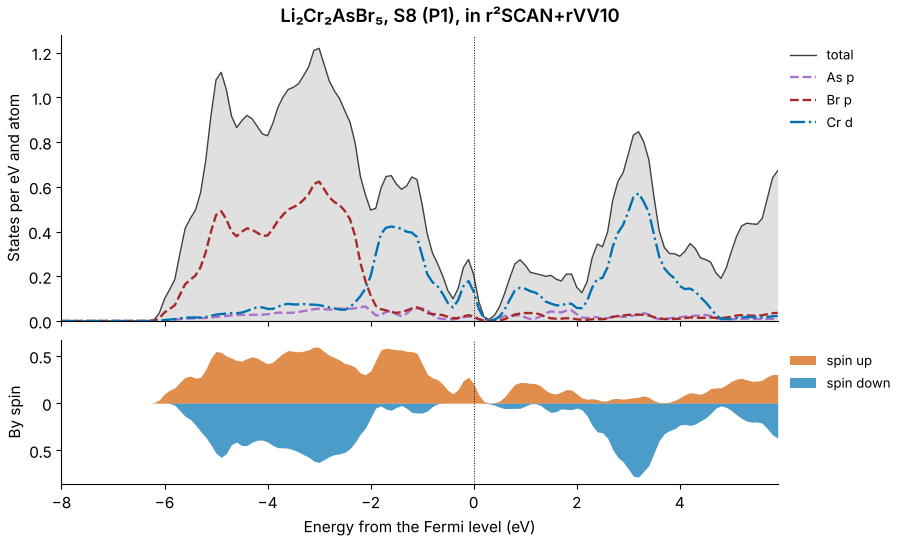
Density of states of S8, smeared by 0.1 eV. It is a metal. No bands along a path were calculated for this cell of 60 atoms.

S9, an ordered state, has 20 atoms in the cell that was calculated.
Its relaxation, from the learned potential's structure, with the volume in Å³/atom, the pressure in GPa, the largest force in eV/Å and the energy in meV/atom above the last step's:
23.919 +0.49 0.182 +0.97
24.400 +0.06 0.203 +1.11
24.136 +0.06 0.051 +0.05
24.135 +0.05 0.027 +0.01
24.137 +0.06 0.017 0.00
Relaxed:
P21; a 7.479, b 3.658, c 17.698, α 90.0, β 94.4, γ 90.0
Li 2a 0.649 0.334 0.085
Li 2a 0.868 0.833 0.928
Cr 2a 0.414 0.836 0.241
Cr 2a 0.732 0.839 0.511
As 2a 0.062 0.839 0.550
Br 2a 0.435 0.839 0.413
Br 2a 0.890 0.834 0.080
Br 2a 0.391 0.834 0.079
Br 2a 0.179 0.336 0.243
Br 2a 0.652 0.336 0.246
Li has 6 Br at 2.57–3.02 Å; Cr has 5 or 6 As/Br at 2.51–2.84 Å; As–As contacts of 2.67 Å.
By those neighbours, the Li polyhedra share corners and edges with one another and form sheets; the Cr polyhedra share edges with one another and form chains and sheets. All the bonds between cations and anions together form sheets.

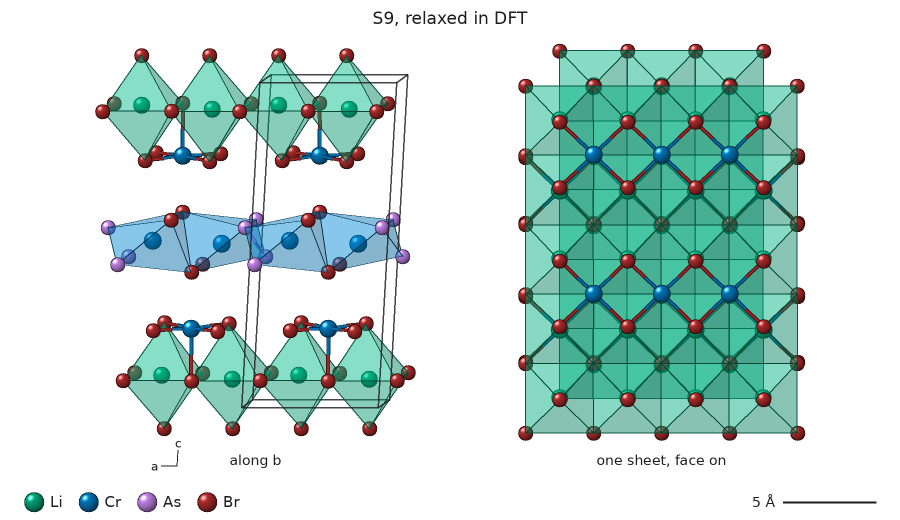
S9, relaxed in DFT, seen along b (left) and as one sheet, face on (right), with its conventional cell outlined. Polyhedra are drawn round Li and Cr where four to nine neighbours enclose it.

Volume 24.14 Å³/atom. Energy +20.6 meV/atom above DFT's lowest, where the learned potential had +0.4 above its own lowest of these.
On the final k-mesh, 6×3×2, the largest force is 0.017 eV/Å.
The gap is 0.34 eV, and the smallest direct one 0.35 eV.
The valence top lies at k = (0.167, 0.333, 0.000) in the calculated cell's axes in the up spin, and is, by the weights at the k-mesh's own edge, 75% Cr d and 22% Br p. Its inverse masses along x, y and z are 0.11, 0.31 and 1.32 per electron mass.
The conduction bottom lies at k = (0.167, 0.000, 0.500) in the calculated cell's axes in the up spin, and is, by the weights at the k-mesh's own edge, 75% Cr d, 12% As p and 8% Br p. Its inverse masses along x, y and z are 0.14, 2.69 and 0.00 per electron mass.
The net moment's size is 16.00 μB for the 20 atoms, with Cr 3.41 in the atoms' spheres.
The relaxation and the bands in r²SCAN+rVV10 took 4451 s on 16 CPU cores (AMD EPYC).
The bands nearest the valence top, in eV from it, for the up spin:
Γ: -1.19 -0.82 -0.79 -0.70 -0.68 -0.58 -0.39 -0.06 1.00 1.39 1.39 1.73 1.81 3.06 3.19 4.18
Z: -1.33 -1.33 -0.92 -0.92 -0.57 -0.57 -0.29 -0.29 1.13 1.13 1.54 1.54 1.97 1.97 4.12 4.12
D: -1.33 -1.33 -0.92 -0.92 -0.57 -0.57 -0.29 -0.29 1.13 1.13 1.54 1.54 1.98 1.98 4.12 4.12
B: -1.19 -0.81 -0.80 -0.69 -0.68 -0.64 -0.26 -0.12 1.00 1.39 1.39 1.72 1.81 3.06 3.25 3.88
A: -1.05 -0.86 -0.83 -0.83 -0.55 -0.51 -0.17 -0.16 0.83 1.19 1.34 1.34 1.74 3.13 4.03 4.28
E: -1.32 -1.32 -0.89 -0.89 -0.66 -0.66 -0.23 -0.23 1.15 1.15 1.28 1.28 2.23 2.23 4.13 4.13
C_2: -1.32 -1.32 -0.89 -0.89 -0.66 -0.66 -0.24 -0.24 1.15 1.15 1.28 1.28 2.23 2.23 4.13 4.13
Y_2: -1.05 -0.85 -0.84 -0.83 -0.55 -0.51 -0.32 -0.01 0.83 1.19 1.34 1.34 1.74 3.13 4.01 4.31
0.5 of the way from Γ to Z: -1.14 -1.13 -1.07 -1.03 -0.59 -0.53 -0.31 -0.09 0.44 1.13 1.13 1.58 1.68 3.36 4.11 5.03
0.5 of the way from Z to D: -1.33 -1.33 -0.92 -0.92 -0.57 -0.57 -0.29 -0.29 1.13 1.13 1.54 1.54 1.98 1.98 4.12 4.12
0.5 of the way from D to B: -1.15 -1.12 -1.05 -1.04 -0.58 -0.57 -0.21 -0.15 0.43 1.13 1.13 1.58 1.68 3.36 4.12 5.08
0.5 of the way from B to Γ: -1.19 -0.82 -0.79 -0.70 -0.68 -0.61 -0.33 -0.08 1.00 1.39 1.39 1.73 1.81 3.06 3.22 3.99
0.5 of the way from Γ to A: -1.21 -0.83 -0.82 -0.72 -0.66 -0.51 -0.29 -0.05 0.92 1.36 1.37 1.44 1.77 3.09 3.51 4.26
0.5 of the way from A to E: -1.10 -1.10 -1.10 -0.94 -0.71 -0.49 -0.22 -0.12 0.43 0.88 0.89 1.56 1.69 3.34 4.36 4.90
0.5 of the way from E to Z: -1.32 -1.32 -0.90 -0.90 -0.61 -0.61 -0.27 -0.27 1.15 1.15 1.40 1.40 2.08 2.08 4.22 4.22
0.5 of the way from Z to C_2: -1.32 -1.32 -0.91 -0.91 -0.61 -0.61 -0.27 -0.27 1.15 1.15 1.40 1.40 2.08 2.08 4.21 4.21
0.5 of the way from C_2 to Y_2: -1.11 -1.09 -1.08 -0.94 -0.70 -0.51 -0.29 -0.04 0.42 0.87 0.90 1.56 1.69 3.34 4.36 4.91
0.5 of the way from Y_2 to Γ: -1.22 -0.83 -0.82 -0.72 -0.65 -0.51 -0.35 -0.01 0.92 1.36 1.37 1.43 1.78 3.09 3.50 4.34
The bands nearest the valence top, in eV from it, for the down spin:
Γ: -2.34 -2.28 -2.22 -2.16 -2.12 -2.01 -1.96 -1.15 0.40 1.50 2.06 2.29 2.31 2.67 2.96 2.98
Z: -2.98 -2.98 -2.62 -2.62 -2.21 -2.21 -2.16 -2.16 1.16 1.16 2.18 2.18 2.86 2.86 3.15 3.15
D: -2.98 -2.98 -2.61 -2.61 -2.21 -2.21 -2.16 -2.16 1.16 1.16 2.18 2.18 2.87 2.87 3.14 3.14
B: -2.50 -2.28 -2.23 -2.12 -2.12 -2.01 -1.96 -1.14 0.39 1.50 2.07 2.29 2.31 2.67 2.96 2.98
A: -2.39 -2.33 -2.27 -2.25 -2.15 -2.04 -1.93 -1.05 0.58 1.37 1.96 2.43 2.44 2.58 2.84 3.00
E: -3.05 -3.05 -2.92 -2.92 -2.59 -2.59 -2.23 -2.23 1.00 1.00 2.58 2.58 2.90 2.90 2.94 2.94
C_2: -3.05 -3.05 -2.92 -2.92 -2.59 -2.59 -2.23 -2.23 1.01 1.01 2.58 2.58 2.90 2.90 2.94 2.94
Y_2: -2.39 -2.34 -2.26 -2.25 -2.18 -2.04 -1.93 -1.05 0.59 1.37 1.96 2.43 2.44 2.58 2.84 3.00
0.5 of the way from Γ to Z: -2.80 -2.72 -2.60 -2.53 -2.44 -2.29 -2.14 -1.35 0.39 2.04 2.33 2.33 2.81 2.94 3.04 3.05
0.5 of the way from Z to D: -2.98 -2.98 -2.61 -2.61 -2.21 -2.21 -2.16 -2.16 1.16 1.16 2.18 2.18 2.87 2.87 3.15 3.15
0.5 of the way from D to B: -2.80 -2.76 -2.54 -2.53 -2.51 -2.28 -2.14 -1.35 0.39 2.05 2.33 2.33 2.82 2.93 3.03 3.05
0.5 of the way from B to Γ: -2.42 -2.28 -2.23 -2.13 -2.12 -2.01 -1.96 -1.15 0.39 1.50 2.06 2.29 2.31 2.67 2.96 2.98
0.5 of the way from Γ to A: -2.46 -2.27 -2.25 -2.18 -2.13 -2.06 -1.92 -1.10 0.48 1.44 2.00 2.37 2.38 2.70 2.85 2.87
0.5 of the way from A to E: -2.89 -2.87 -2.65 -2.62 -2.48 -2.42 -2.24 -1.30 0.48 2.01 2.45 2.65 2.76 2.81 2.92 2.96
0.5 of the way from E to Z: -2.98 -2.98 -2.63 -2.63 -2.52 -2.52 -2.22 -2.22 1.08 1.08 2.32 2.32 2.89 2.89 3.16 3.16
0.5 of the way from Z to C_2: -2.98 -2.98 -2.64 -2.64 -2.52 -2.52 -2.22 -2.22 1.08 1.08 2.32 2.32 2.89 2.89 3.16 3.16
0.5 of the way from C_2 to Y_2: -2.96 -2.80 -2.63 -2.59 -2.56 -2.40 -2.24 -1.30 0.48 2.01 2.45 2.65 2.76 2.82 2.93 2.95
0.5 of the way from Y_2 to Γ: -2.48 -2.27 -2.26 -2.18 -2.12 -2.06 -1.92 -1.10 0.48 1.44 2.00 2.37 2.38 2.70 2.85 2.87
The density of states per eV and atom, smeared by 0.1 eV, against the energy in eV from the valence top. An orbital's share counts only what lies in the atoms' spheres. Energies with no states are left out. Columns: total, Cr d, As p, Br p, Br d, up, down.
-6.2: 0.11 0.00 0.00 0.04 0.00 0.11 0.00
-6.0: 0.20 0.01 0.01 0.07 0.00 0.18 0.02
-5.8: 0.34 0.01 0.01 0.14 0.00 0.20 0.14
-5.6: 0.34 0.01 0.01 0.14 0.00 0.14 0.20
-5.4: 0.43 0.01 0.01 0.18 0.00 0.24 0.19
-5.2: 0.47 0.02 0.01 0.20 0.00 0.28 0.19
-5.0: 0.96 0.03 0.02 0.42 0.00 0.54 0.42
-4.8: 1.14 0.03 0.02 0.51 0.00 0.53 0.61
-4.6: 0.95 0.04 0.03 0.42 0.00 0.46 0.49
-4.4: 0.88 0.04 0.03 0.40 0.00 0.46 0.42
-4.2: 0.99 0.07 0.04 0.44 0.00 0.58 0.41
-4.0: 0.84 0.06 0.04 0.37 0.00 0.42 0.42
-3.8: 1.00 0.07 0.03 0.48 0.00 0.51 0.49
-3.6: 0.97 0.07 0.05 0.45 0.00 0.52 0.45
-3.4: 1.15 0.07 0.07 0.54 0.00 0.51 0.64
-3.2: 1.00 0.06 0.06 0.48 0.00 0.50 0.50
-3.0: 1.17 0.06 0.06 0.59 0.00 0.58 0.59
-2.8: 1.26 0.04 0.06 0.67 0.00 0.58 0.68
-2.6: 0.95 0.03 0.03 0.53 0.00 0.42 0.53
-2.4: 0.78 0.07 0.06 0.37 0.00 0.39 0.40
-2.2: 0.70 0.10 0.07 0.29 0.00 0.33 0.38
-2.0: 0.49 0.20 0.02 0.13 0.00 0.36 0.13
-1.8: 0.44 0.29 0.01 0.04 0.00 0.42 0.02
-1.6: 0.65 0.45 0.04 0.04 0.00 0.59 0.06
-1.4: 0.45 0.33 0.02 0.02 0.00 0.43 0.02
-1.2: 0.64 0.42 0.05 0.04 0.00 0.56 0.08
-1.0: 0.44 0.29 0.02 0.05 0.00 0.41 0.04
-0.8: 0.30 0.20 0.01 0.03 0.00 0.30 0.00
-0.6: 0.35 0.23 0.03 0.02 0.00 0.35 0.00
-0.4: 0.22 0.15 0.01 0.02 0.00 0.22 0.00
-0.2: 0.26 0.17 0.00 0.03 0.00 0.26 0.00
0.0: 0.11 0.07 0.00 0.02 0.00 0.11 0.00
0.2: 0.04 0.02 0.01 0.00 0.00 0.03 0.01
0.4: 0.15 0.05 0.03 0.01 0.00 0.06 0.08
0.6: 0.10 0.05 0.02 0.01 0.00 0.06 0.04
0.8: 0.13 0.05 0.03 0.01 0.00 0.06 0.07
1.0: 0.28 0.15 0.02 0.03 0.00 0.23 0.05
1.2: 0.26 0.14 0.02 0.03 0.00 0.22 0.04
1.4: 0.28 0.14 0.04 0.03 0.00 0.23 0.04
1.6: 0.24 0.09 0.05 0.02 0.00 0.16 0.07
1.8: 0.11 0.04 0.03 0.00 0.00 0.08 0.03
2.0: 0.17 0.05 0.04 0.00 0.00 0.08 0.09
2.2: 0.22 0.09 0.03 0.00 0.00 0.08 0.14
2.4: 0.26 0.15 0.01 0.00 0.01 0.00 0.26
2.6: 0.20 0.12 0.00 0.00 0.00 0.00 0.20
2.8: 0.36 0.23 0.01 0.01 0.01 0.01 0.35
3.0: 0.69 0.39 0.06 0.02 0.01 0.12 0.58
3.2: 0.85 0.53 0.04 0.03 0.01 0.09 0.76
3.4: 0.81 0.57 0.01 0.03 0.01 0.01 0.80
3.6: 0.68 0.48 0.01 0.02 0.01 0.01 0.67
3.8: 0.48 0.30 0.02 0.02 0.01 0.04 0.44
4.0: 0.39 0.20 0.02 0.02 0.01 0.09 0.30
4.2: 0.41 0.17 0.02 0.02 0.01 0.15 0.26
4.4: 0.22 0.09 0.02 0.01 0.00 0.05 0.17
4.6: 0.20 0.03 0.01 0.01 0.01 0.14 0.06
4.8: 0.26 0.01 0.00 0.02 0.02 0.23 0.03
5.0: 0.35 0.01 0.01 0.02 0.02 0.26 0.09
5.2: 0.38 0.02 0.01 0.02 0.02 0.20 0.18
5.4: 0.49 0.02 0.01 0.03 0.03 0.26 0.23
5.6: 0.52 0.02 0.01 0.03 0.04 0.30 0.22
5.8: 0.61 0.02 0.01 0.03 0.05 0.27 0.34
6.0: 0.77 0.03 0.01 0.04 0.06 0.32 0.44

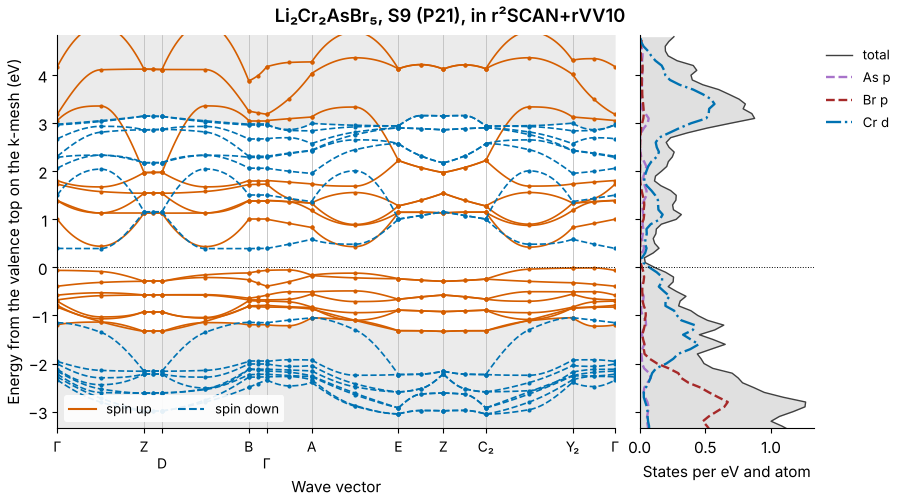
Bands and density of states of S9, in its cell of 20 atoms. The gap is 0.34 eV and indirect. The valence top lies at k = (0.17, 0.33, 0.00) in the calculated cell's axes with most weight on Cr d, and the conduction bottom at k = (0.17, 0.00, 0.50) in the calculated cell's axes with most on Cr d. Dots are calculated levels and lines join them in order of energy; only 16 bands round the valence top were kept for each spin, and any others lie in the grey areas.
